# The electronic structure of V2CrGeF20, state by state (part 2 of 2)

The nominal charges in V2CrGeF20 are V +5, Cr +6, Ge +4 and F -1. A search with a learned interatomic potential found its low states, of which a few were chosen to stand for the rest. The states were relaxed in DFT (VASP 6.6.1, r²SCAN+rVV10, PAW, a cutoff of 600 eV, no spin-orbit coupling and no U), keeping their symmetry. They were picked by the potential's energies, as the lowest states of the close polymorphs and of some unlike ones, with samples of the orderings, so some low states are left out. The relaxations used a coarser k-mesh than the final energies and bands. Spins started parallel, so other magnetic orders weren't tried here. A structure is given by its space group, its conventional cell in Å and degrees, and one atom of each site, with its Wyckoff position and fractional coordinates. Wave vectors and meshes refer to the primitive cell that was calculated, which isn't always the one printed. An atom's neighbours are those within 1.2 times the distance of its nearest, with each distance scaled by the two atoms' covalent radii, and any within the sum of those radii.

F2-27, an ordering of polymorph F2, has 48 atoms in the cell that was calculated.
The relaxation didn't finish. Its last structure:
P1; a 5.408, b 10.485, c 12.733, α 70.7, β 77.9, γ 89.8
V 0.058 0.422 0.881
V 0.270 0.844 0.453
V 0.894 0.563 0.210
V 0.105 0.043 0.734
Cr 0.848 0.055 0.291
Cr 0.502 0.971 0.946
Ge 0.787 0.496 0.592
Ge 0.473 0.483 0.053
F 0.694 0.891 0.034
F 0.285 0.519 0.940
F 0.771 0.520 0.941
F 0.233 0.888 0.039
F 0.484 0.113 0.981
F 0.469 0.315 0.064
F 0.293 0.706 0.407
F 0.631 0.559 0.692
F 0.099 0.492 0.596
F 0.572 0.912 0.333
F 0.264 0.009 0.454
F 0.664 0.338 0.615
F 0.989 0.314 0.020
F 0.776 0.028 0.434
F 0.311 0.346 0.832
F 0.636 0.174 0.258
F 0.108 0.576 0.773
F 0.094 0.172 0.257
F 0.847 0.349 0.832
F 0.080 0.911 0.334
F 0.662 0.450 0.164
F 0.290 0.072 0.841
F 0.805 0.075 0.835
F 0.838 0.420 0.330
F 0.476 0.651 0.040
F 0.540 0.876 0.860
F 0.300 0.413 0.408
F 0.291 0.276 0.416
F 0.455 0.790 0.551
F 0.758 0.600 0.461
F 0.905 0.021 0.168
F 0.989 0.786 0.551
F 0.055 0.878 0.829
F 0.173 0.450 0.163
F 0.385 0.018 0.653
F 0.963 0.651 0.067
F 0.134 0.218 0.679
F 0.641 0.647 0.246
F 0.918 0.021 0.648
F 0.110 0.647 0.246
V has 6 F at 1.69–2.03 Å; Cr has 6 F at 1.69–1.98 Å; Ge has 4 or 6 F at 1.69–1.87 Å.
By those neighbours, no two V share an anion; no two Cr share an anion; no two Ge share an anion. All the bonds between cations and anions together form isolated groups and chains.
Volume 13.85 Å³/atom. Energy +38.0 meV/atom above DFT's lowest, where the learned potential had +7.3 above its own lowest of these.
On the final k-mesh, 5×3×2, the largest force is 0.070 eV/Å.
The gap is 0.76 eV, and direct to within rounding.
The valence top lies at k = (0.400, 0.000, 0.000) in the calculated cell's axes in the up spin, and is 65% Cr d and 35% F p. Its inverse masses along x, y and z are 0.23, 0.01 and 0.00 per electron mass.
The conduction bottom lies at k = (0.400, 0.000, 0.500) in the calculated cell's axes in the up spin, and is 72% Cr d and 27% F p. Its inverse masses along x, y and z are 0.03, 0.00 and -0.01 per electron mass.
The net moment's size is 2.00 μB for the 48 atoms, with Cr 0.97 and F -0.06 to 0.04 in the atoms' spheres.
The relaxation and the bands in r²SCAN+rVV10 took 17879 s on 16 CPU cores (AMD EPYC), not counting earlier runs of it.

F2-58, an ordering of polymorph F2, has 48 atoms in the cell that was calculated.
Relaxed:
P1; a 5.409, b 11.724, c 12.096, α 63.3, β 77.2, γ 89.7
V 0.130 0.922 0.742
V 0.118 0.509 0.749
V 0.891 0.968 0.243
V 0.270 0.377 0.451
Cr 0.505 0.049 0.009
Cr 0.507 0.452 0.975
Ge 0.923 0.618 0.149
Ge 0.705 0.153 0.588
F 0.781 0.137 0.904
F 0.228 0.371 0.082
F 0.685 0.372 0.081
F 0.323 0.135 0.908
F 0.523 0.924 0.972
F 0.492 0.585 0.999
F 0.675 0.265 0.643
F 0.348 0.401 0.296
F 0.511 0.480 0.436
F 0.892 0.061 0.706
F 0.737 0.042 0.529
F 0.045 0.481 0.434
F 0.990 0.646 0.995
F 0.212 0.987 0.579
F 0.174 0.680 0.174
F 0.878 0.819 0.771
F 0.874 0.456 0.243
F 0.349 0.816 0.772
F 0.655 0.684 0.181
F 0.406 0.059 0.707
F 0.820 0.548 0.848
F 0.194 0.945 0.133
F 0.706 0.947 0.129
F 0.161 0.675 0.660
F 0.545 0.360 0.899
F 0.463 0.129 0.097
F 0.698 0.691 0.585
F 0.713 0.819 0.565
F 0.008 0.246 0.469
F 0.188 0.295 0.615
F 0.060 0.923 0.888
F 0.514 0.244 0.470
F 0.950 0.127 0.126
F 0.315 0.547 0.849
F 0.080 0.983 0.332
F 0.054 0.359 0.880
F 0.856 0.802 0.315
F 0.924 0.480 0.669
F 0.610 0.985 0.328
F 0.391 0.479 0.670
V has 6 F at 1.69–2.03 Å; Cr has 6 F at 1.70–1.96 Å; Ge has 4 or 6 F at 1.69–1.87 Å.
By those neighbours, no two V share an anion; no two Cr share an anion; no two Ge share an anion. All the bonds between cations and anions together form isolated groups and chains.
Volume 13.84 Å³/atom. Energy +38.6 meV/atom above DFT's lowest, where the learned potential had +9.5 above its own lowest of these.
On the final k-mesh, 5×3×3, the largest force is 0.032 eV/Å.
The gap is 0.58 eV, and direct to within rounding.
The valence top lies at k = (0.400, 0.000, 0.000) in the calculated cell's axes in the up spin, and is 64% Cr d and 35% F p. Its inverse masses along x, y and z are 0.23, 0.00 and 0.00 per electron mass.
The conduction bottom lies at k = (-0.400, 0.000, 0.333) in the calculated cell's axes in the up spin, and is 72% Cr d and 27% F p. Its inverse masses along x, y and z are 0.07, 0.01 and 0.00 per electron mass.
The net moment's size is 2.00 μB for the 48 atoms, with F -0.06 to 0.04 and Cr 0.97 in the atoms' spheres.
The relaxation and the bands in r²SCAN+rVV10 took 16582 s on 16 CPU cores (AMD EPYC), not counting earlier runs of it.

F2-9, an ordering of polymorph F2, has 48 atoms in the cell that was calculated.
Its relaxation, from the learned potential's structure, with the volume in Å³/atom, the pressure in GPa, the largest force in eV/Å and the energy in meV/atom above the last step's:
14.087 +1.20 0.630 +2.01
13.807 +1.41 0.631 +1.58
13.692 +0.11 0.088 +0.19
13.787 -0.29 0.200 +0.37
13.779 -0.03 0.139 +0.02
13.725 -0.02 0.048 +0.05
13.642 +0.04 0.094 +0.02
13.681 -0.04 0.029 0.00
Relaxed:
P1; a 5.385, b 10.501, c 12.726, α 69.5, β 77.9, γ 90.0
V 0.152 0.957 0.703
V 0.943 0.589 0.113
V 0.861 0.945 0.275
V 0.292 0.406 0.417
Cr 0.469 0.031 0.059
Cr 0.100 0.438 0.796
Ge 0.724 0.182 0.557
Ge 0.526 0.523 0.945
F 0.746 0.117 0.970
F 0.225 0.488 0.059
F 0.717 0.489 0.058
F 0.286 0.119 0.968
F 0.488 0.895 0.017
F 0.534 0.693 0.929
F 0.708 0.330 0.587
F 0.361 0.392 0.283
F 0.537 0.521 0.394
F 0.913 0.108 0.668
F 0.740 0.037 0.523
F 0.068 0.520 0.393
F 0.016 0.696 0.971
F 0.227 0.006 0.555
F 0.157 0.663 0.160
F 0.904 0.843 0.728
F 0.883 0.437 0.229
F 0.374 0.843 0.730
F 0.686 0.666 0.157
F 0.427 0.107 0.669
F 0.824 0.556 0.832
F 0.159 0.924 0.165
F 0.670 0.924 0.166
F 0.163 0.573 0.670
F 0.517 0.352 0.965
F 0.423 0.121 0.148
F 0.702 0.581 0.586
F 0.704 0.717 0.581
F 0.024 0.257 0.446
F 0.218 0.353 0.565
F 0.086 0.981 0.832
F 0.532 0.257 0.447
F 0.907 0.115 0.185
F 0.338 0.556 0.833
F 0.056 0.957 0.361
F 0.028 0.357 0.940
F 0.836 0.768 0.323
F 0.885 0.347 0.765
F 0.581 0.960 0.360
F 0.345 0.347 0.765
V has 6 F at 1.69–2.03 Å; Cr has 6 F at 1.69–2.02 Å; Ge has 6 F at 1.72–1.87 Å.
By those neighbours, no two V share an anion; no two Cr share an anion; no two Ge share an anion. All the bonds between cations and anions together form isolated groups and chains.

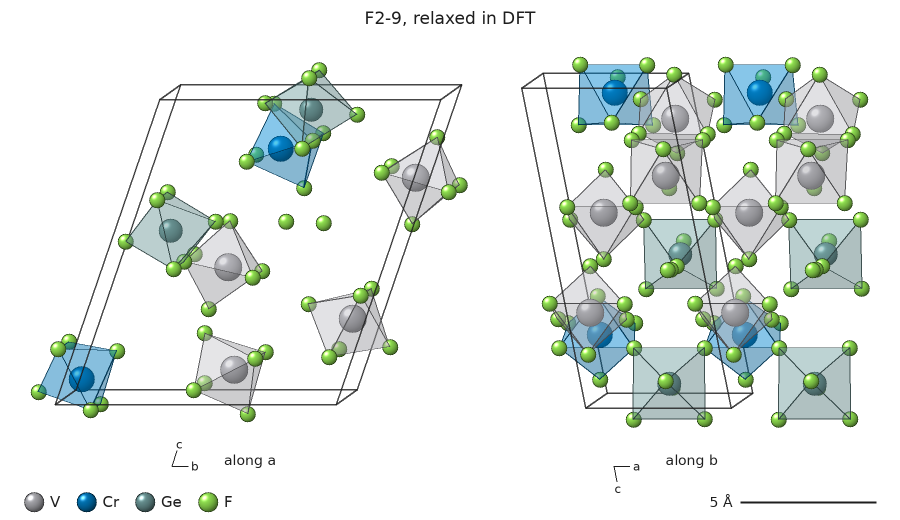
F2-9, relaxed in DFT, seen along a (left) and along b (right), with its conventional cell outlined. Polyhedra are drawn round V, Cr and Ge.

Volume 13.68 Å³/atom. Energy +29.6 meV/atom above DFT's lowest, where the learned potential had +2.9 above its own lowest of these.
On the final k-mesh, 5×3×2, the largest force is 0.030 eV/Å.
The gap is 0.67 eV, and direct to within 0.005 eV.
The valence top lies at k = (0.400, 0.000, 0.000) in the calculated cell's axes in the up spin, and is 65% Cr d and 35% F p. Its inverse masses along x, y and z are 0.24, 0.01 and 0.00 per electron mass.
The conduction bottom lies at k = (0.400, 0.333, 0.000) in the calculated cell's axes in the up spin, and is 71% Cr d and 28% F p. Its inverse masses along x, y and z are 0.06, 0.00 and 0.00 per electron mass.
The net moment's size is 2.00 μB for the 48 atoms, with F -0.06 to 0.04 and Cr 0.97 to 0.98 in the atoms' spheres.
The relaxation and the bands in r²SCAN+rVV10 took 13454 s on 16 CPU cores (AMD EPYC).
The density of states per eV and atom, smeared by 0.1 eV, against the energy in eV from the valence top. An orbital's share counts only what lies in the atoms' spheres. Energies with no states are left out. Columns: total, F p, V d, Cr d, Ge s, Ge p, up, down.
-8.0: 0.12 0.06 0.00 0.00 0.03 0.00 0.06 0.06
-7.2: 0.05 0.05 0.00 0.00 0.00 0.00 0.03 0.03
-7.0: 0.15 0.13 0.00 0.00 0.00 0.00 0.07 0.07
-6.8: 0.01 0.01 0.00 0.00 0.00 0.00 0.00 0.00
-6.6: 0.02 0.01 0.00 0.00 0.00 0.00 0.02 0.01
-6.4: 0.35 0.22 0.03 0.02 0.00 0.02 0.19 0.16
-6.2: 0.61 0.38 0.05 0.05 0.00 0.03 0.33 0.28
-6.0: 0.29 0.18 0.02 0.04 0.00 0.00 0.11 0.17
-5.8: 0.61 0.38 0.10 0.04 0.00 0.00 0.30 0.31
-5.6: 0.91 0.57 0.12 0.05 0.00 0.00 0.48 0.43
-5.4: 0.98 0.61 0.09 0.07 0.00 0.01 0.51 0.47
-5.2: 1.13 0.70 0.11 0.06 0.00 0.01 0.58 0.54
-5.0: 1.03 0.67 0.10 0.04 0.00 0.01 0.52 0.51
-4.8: 0.97 0.68 0.06 0.03 0.00 0.01 0.47 0.49
-4.6: 1.03 0.73 0.05 0.03 0.00 0.02 0.51 0.52
-4.4: 0.88 0.63 0.03 0.02 0.00 0.02 0.43 0.45
-4.2: 0.87 0.64 0.02 0.01 0.00 0.01 0.42 0.45
-4.0: 0.90 0.68 0.01 0.01 0.00 0.00 0.42 0.48
-3.8: 0.96 0.73 0.01 0.01 0.00 0.01 0.47 0.49
-3.6: 0.68 0.53 0.01 0.00 0.00 0.00 0.34 0.34
-3.4: 0.89 0.70 0.01 0.01 0.00 0.00 0.45 0.44
-3.2: 0.90 0.73 0.01 0.00 0.00 0.00 0.44 0.46
-3.0: 1.23 1.01 0.00 0.00 0.00 0.00 0.61 0.61
-2.8: 1.10 0.92 0.00 0.00 0.00 0.00 0.57 0.54
-2.6: 1.60 1.35 0.00 0.00 0.00 0.00 0.81 0.79
-2.4: 1.67 1.43 0.01 0.00 0.00 0.00 0.84 0.83
-2.2: 1.38 1.18 0.00 0.00 0.00 0.00 0.70 0.67
-2.0: 0.56 0.48 0.00 0.00 0.00 0.00 0.25 0.30
-1.8: 0.59 0.50 0.00 0.00 0.00 0.00 0.30 0.29
-1.6: 0.80 0.67 0.00 0.00 0.00 0.00 0.39 0.41
-1.4: 0.81 0.69 0.00 0.00 0.00 0.00 0.40 0.41
-1.2: 0.40 0.35 0.00 0.00 0.00 0.00 0.20 0.20
-1.0: 0.04 0.04 0.00 0.00 0.00 0.00 0.02 0.02
-0.4: 0.04 0.01 0.00 0.03 0.00 0.00 0.04 0.00
-0.2: 0.10 0.03 0.00 0.06 0.00 0.00 0.10 0.00
0.0: 0.06 0.02 0.00 0.04 0.00 0.00 0.06 0.00
0.2: 0.01 0.00 0.00 0.00 0.00 0.00 0.01 0.00
0.6: 0.06 0.02 0.00 0.04 0.00 0.00 0.06 0.00
0.8: 0.11 0.03 0.00 0.08 0.00 0.00 0.11 0.00
1.0: 0.11 0.03 0.00 0.08 0.00 0.00 0.11 0.00
1.2: 0.12 0.03 0.00 0.08 0.00 0.00 0.12 0.00
1.4: 0.13 0.03 0.05 0.05 0.00 0.00 0.04 0.09
1.6: 0.55 0.10 0.30 0.10 0.00 0.00 0.20 0.34
1.8: 0.52 0.10 0.26 0.11 0.00 0.00 0.18 0.34
2.0: 0.70 0.14 0.46 0.04 0.00 0.00 0.32 0.38
2.2: 0.61 0.13 0.43 0.00 0.00 0.00 0.31 0.30
2.4: 0.40 0.08 0.26 0.03 0.00 0.00 0.18 0.22
2.6: 0.13 0.02 0.04 0.06 0.00 0.00 0.02 0.11
2.8: 0.08 0.01 0.00 0.06 0.00 0.00 0.00 0.08
3.0: 0.01 0.00 0.00 0.00 0.00 0.00 0.00 0.01
3.2: 0.03 0.02 0.00 0.00 0.00 0.00 0.02 0.01
3.4: 0.25 0.16 0.00 0.05 0.00 0.00 0.17 0.08
3.6: 0.20 0.06 0.00 0.11 0.00 0.00 0.17 0.03
3.8: 0.23 0.06 0.02 0.13 0.00 0.00 0.15 0.08
4.0: 0.34 0.08 0.14 0.08 0.00 0.00 0.13 0.21
4.2: 0.42 0.10 0.22 0.07 0.00 0.00 0.16 0.27
4.4: 0.19 0.04 0.07 0.05 0.00 0.00 0.05 0.14
4.6: 0.03 0.01 0.01 0.01 0.00 0.00 0.01 0.02
4.8: 0.32 0.07 0.20 0.01 0.00 0.00 0.17 0.14
5.0: 0.44 0.11 0.28 0.02 0.00 0.00 0.21 0.23
5.2: 0.07 0.02 0.04 0.01 0.00 0.00 0.03 0.04
5.4: 0.14 0.03 0.09 0.00 0.00 0.00 0.07 0.07
5.6: 0.06 0.02 0.04 0.00 0.00 0.00 0.03 0.04
6.6: 0.01 0.00 0.00 0.00 0.00 0.00 0.01 0.01
6.8: 0.09 0.03 0.00 0.00 0.03 0.00 0.05 0.05
7.0: 0.15 0.05 0.01 0.00 0.06 0.00 0.07 0.07
7.2: 0.13 0.05 0.00 0.00 0.05 0.00 0.07 0.07
7.4: 0.03 0.01 0.00 0.00 0.01 0.00 0.01 0.01
8.8: 0.01 0.00 0.00 0.00 0.00 0.00 0.01 0.01
9.0: 0.05 0.00 0.00 0.00 0.00 0.00 0.02 0.02
9.2: 0.06 0.00 0.00 0.00 0.00 0.00 0.03 0.03
9.4: 0.03 0.00 0.00 0.00 0.00 0.00 0.01 0.01
9.6: 0.10 0.01 0.00 0.00 0.00 0.00 0.05 0.05
9.8: 0.12 0.01 0.00 0.00 0.00 0.00 0.06 0.06
10.0: 0.06 0.01 0.00 0.00 0.00 0.00 0.03 0.03
10.2: 0.09 0.01 0.00 0.00 0.00 0.00 0.05 0.05
10.4: 0.10 0.01 0.00 0.00 0.00 0.00 0.05 0.05
10.6: 0.09 0.01 0.00 0.00 0.00 0.00 0.05 0.05
10.8: 0.11 0.01 0.00 0.00 0.00 0.01 0.06 0.05
11.0: 0.19 0.02 0.00 0.00 0.00 0.01 0.09 0.09
11.2: 0.17 0.02 0.00 0.00 0.00 0.01 0.08 0.09
11.4: 0.16 0.02 0.00 0.00 0.00 0.01 0.08 0.08
11.6: 0.18 0.02 0.00 0.00 0.00 0.02 0.09 0.09
11.8: 0.24 0.03 0.00 0.00 0.00 0.03 0.12 0.12
12.0: 0.28 0.04 0.00 0.00 0.00 0.05 0.14 0.14
12.2: 0.29 0.04 0.00 0.00 0.00 0.06 0.15 0.15
12.4: 0.23 0.03 0.00 0.00 0.00 0.03 0.12 0.12
12.6: 0.23 0.03 0.00 0.00 0.00 0.03 0.12 0.12
12.8: 0.26 0.03 0.00 0.00 0.00 0.02 0.13 0.13
13.0: 0.23 0.03 0.00 0.00 0.00 0.02 0.11 0.12
13.2: 0.21 0.02 0.00 0.00 0.00 0.02 0.10 0.10
13.4: 0.21 0.03 0.00 0.00 0.00 0.02 0.11 0.10
13.6: 0.24 0.03 0.00 0.00 0.00 0.02 0.12 0.12

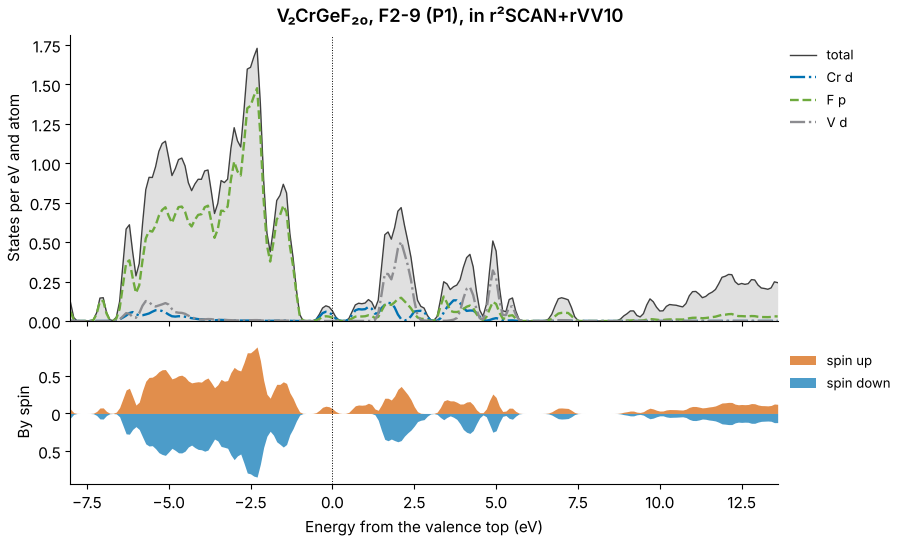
Density of states of F2-9, smeared by 0.1 eV. The gap on the k-mesh is 0.67 eV. The valence top has most weight on Cr d, and the conduction bottom on Cr d. No bands along a path were calculated for this cell of 48 atoms.

F3-1, one ordering of polymorph F3, has 48 atoms in the cell that was calculated.
Its relaxation, from the learned potential's structure, with the volume in Å³/atom, the pressure in GPa, the largest force in eV/Å and the energy in meV/atom above the last step's:
14.317 +1.18 0.626 +2.04
14.032 +1.46 0.642 +1.71
13.896 +0.07 0.069 +0.22
13.931 -0.08 0.106 +0.19
13.952 -0.02 0.049 +0.04
13.929 -0.01 0.056 +0.07
13.907 +0.03 0.047 0.00
13.915 -0.02 0.025 0.00
Relaxed:
P1; a 5.394, b 10.475, c 12.700, α 107.3, β 102.2, γ 90.0
V 0.870 0.026 0.715
V 0.532 0.025 0.041
V 0.912 0.582 0.803
V 0.118 0.949 0.214
Cr 0.073 0.423 0.124
Cr 0.722 0.603 0.417
Ge 0.287 0.816 0.549
Ge 0.490 0.495 0.960
F 0.469 0.891 0.918
F 0.789 0.525 0.072
F 0.304 0.525 0.072
F 0.747 0.109 0.000
F 0.279 0.111 0.000
F 0.483 0.326 0.947
F 0.302 0.666 0.580
F 0.656 0.619 0.286
F 0.483 0.486 0.397
F 0.100 0.881 0.658
F 0.271 0.964 0.516
F 0.940 0.486 0.397
F 0.004 0.327 0.987
F 0.801 0.022 0.576
F 0.867 0.342 0.171
F 0.128 0.137 0.761
F 0.130 0.562 0.238
F 0.659 0.137 0.761
F 0.327 0.342 0.171
F 0.584 0.881 0.658
F 0.190 0.466 0.850
F 0.602 0.120 0.182
F 0.305 0.921 0.091
F 0.855 0.444 0.684
F 0.498 0.663 0.976
F 0.806 0.920 0.091
F 0.316 0.432 0.607
F 0.325 0.303 0.620
F 0.988 0.748 0.441
F 0.793 0.649 0.560
F 0.923 0.956 0.823
F 0.478 0.747 0.441
F 0.096 0.777 0.171
F 0.680 0.466 0.850
F 0.928 0.971 0.308
F 0.981 0.665 0.945
F 0.114 0.111 0.206
F 0.130 0.667 0.768
F 0.400 0.970 0.309
F 0.658 0.666 0.766
V has 6 F at 1.69–2.03 Å; Cr has 6 F at 1.69–2.00 Å; Ge has 6 F at 1.72–1.87 Å.
By those neighbours, the V polyhedra share corners with one another and form isolated groups and chains; no two Cr share an anion; no two Ge share an anion. All the bonds between cations and anions together form isolated groups and chains.

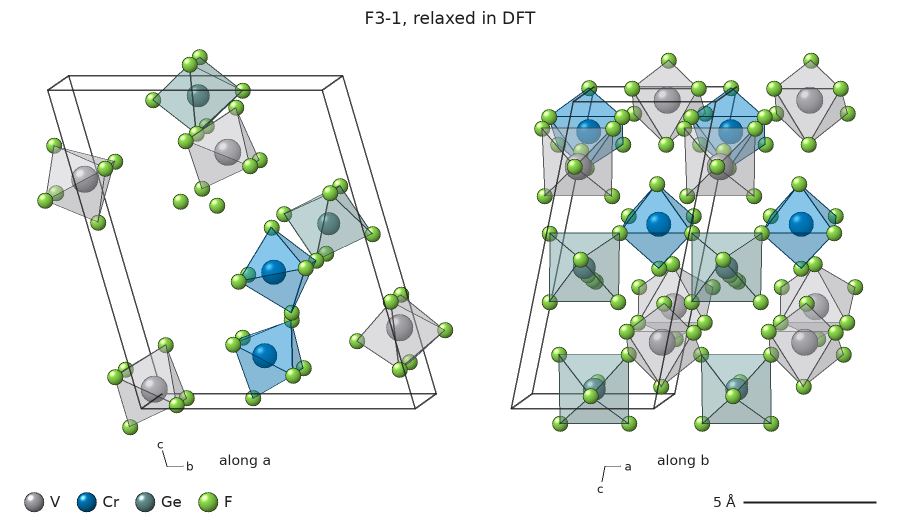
F3-1, relaxed in DFT, seen along a (left) and along b (right), with its conventional cell outlined. Polyhedra are drawn round V, Cr and Ge.

Volume 13.91 Å³/atom. Energy +30.2 meV/atom above DFT's lowest, where the learned potential had +3.1 above its own lowest of these.
On the final k-mesh, 5×3×2, the largest force is 0.024 eV/Å.
The gap is 0.70 eV, and direct to within rounding.
The valence top lies at k = (0.400, 0.333, 0.000) in the calculated cell's axes in the up spin, and is 65% Cr d and 35% F p. Its inverse masses along x, y and z are 0.21, 0.01 and 0.00 per electron mass.
The conduction bottom lies at k = (0.400, 0.000, 0.000) in the calculated cell's axes in the up spin, and is 72% Cr d and 27% F p. Its inverse masses along x, y and z are 0.01, -0.01 and 0.00 per electron mass.
The net moment's size is 2.00 μB for the 48 atoms, with F -0.06 to 0.04 and Cr 0.98 in the atoms' spheres.
The relaxation and the bands in r²SCAN+rVV10 took 13653 s on 16 CPU cores (Intel(R) Xeon(R) Processor).
The density of states per eV and atom, smeared by 0.1 eV, against the energy in eV from the valence top. An orbital's share counts only what lies in the atoms' spheres. Energies with no states are left out. Columns: total, F p, V d, Cr d, Ge s, up, down.
-8.0: 0.14 0.07 0.00 0.00 0.04 0.07 0.07
-7.8: 0.22 0.11 0.00 0.00 0.06 0.11 0.11
-7.6: 0.05 0.02 0.00 0.00 0.01 0.02 0.03
-6.8: 0.02 0.02 0.00 0.00 0.00 0.01 0.01
-6.6: 0.17 0.14 0.00 0.00 0.00 0.08 0.08
-6.4: 0.09 0.06 0.00 0.02 0.00 0.07 0.01
-6.2: 0.31 0.19 0.01 0.05 0.00 0.18 0.12
-6.0: 0.55 0.35 0.02 0.06 0.00 0.24 0.31
-5.8: 0.31 0.20 0.01 0.02 0.00 0.13 0.17
-5.6: 0.26 0.16 0.04 0.02 0.00 0.15 0.11
-5.4: 0.85 0.52 0.11 0.07 0.00 0.46 0.39
-5.2: 0.89 0.55 0.09 0.09 0.00 0.46 0.43
-5.0: 0.89 0.55 0.10 0.05 0.00 0.46 0.43
-4.8: 1.03 0.65 0.13 0.03 0.00 0.52 0.51
-4.6: 0.90 0.59 0.09 0.02 0.00 0.44 0.46
-4.4: 1.14 0.80 0.06 0.02 0.00 0.54 0.60
-4.2: 1.14 0.82 0.06 0.02 0.00 0.54 0.60
-4.0: 1.09 0.79 0.04 0.01 0.00 0.53 0.56
-3.8: 0.84 0.62 0.02 0.01 0.00 0.41 0.42
-3.6: 0.67 0.51 0.01 0.01 0.00 0.33 0.34
-3.4: 0.74 0.57 0.01 0.00 0.00 0.37 0.37
-3.2: 0.82 0.64 0.01 0.00 0.00 0.41 0.40
-3.0: 0.99 0.79 0.01 0.01 0.00 0.49 0.50
-2.8: 1.09 0.89 0.01 0.00 0.00 0.54 0.55
-2.6: 1.12 0.93 0.00 0.00 0.00 0.57 0.54
-2.4: 1.28 1.08 0.00 0.00 0.00 0.64 0.64
-2.2: 1.66 1.41 0.00 0.00 0.00 0.84 0.82
-2.0: 1.50 1.28 0.01 0.00 0.00 0.76 0.74
-1.8: 0.99 0.85 0.00 0.00 0.00 0.47 0.52
-1.6: 0.55 0.47 0.00 0.00 0.00 0.26 0.28
-1.4: 0.82 0.70 0.00 0.00 0.00 0.41 0.41
-1.2: 0.76 0.64 0.00 0.00 0.00 0.38 0.38
-1.0: 0.46 0.39 0.00 0.00 0.00 0.23 0.23
-0.8: 0.36 0.31 0.00 0.00 0.00 0.18 0.18
-0.6: 0.11 0.10 0.00 0.00 0.00 0.06 0.06
-0.4: 0.02 0.01 0.00 0.01 0.00 0.02 0.00
-0.2: 0.11 0.03 0.00 0.07 0.00 0.11 0.00
0.0: 0.07 0.02 0.00 0.04 0.00 0.07 0.00
0.2: 0.01 0.00 0.00 0.00 0.00 0.01 0.00
0.6: 0.05 0.01 0.00 0.03 0.00 0.05 0.00
0.8: 0.10 0.03 0.00 0.07 0.00 0.10 0.00
1.0: 0.12 0.03 0.00 0.08 0.00 0.12 0.00
1.2: 0.12 0.03 0.00 0.08 0.00 0.12 0.00
1.4: 0.07 0.02 0.00 0.05 0.00 0.02 0.05
1.6: 0.13 0.03 0.00 0.09 0.00 0.00 0.13
1.8: 0.28 0.06 0.08 0.12 0.00 0.06 0.22
2.0: 0.31 0.06 0.17 0.05 0.00 0.11 0.19
2.2: 0.40 0.08 0.29 0.00 0.00 0.20 0.20
2.4: 0.48 0.09 0.33 0.02 0.00 0.23 0.25
2.6: 0.82 0.16 0.51 0.08 0.00 0.35 0.46
2.8: 0.60 0.12 0.37 0.06 0.00 0.26 0.34
3.0: 0.07 0.01 0.04 0.00 0.00 0.03 0.04
3.4: 0.04 0.01 0.00 0.02 0.00 0.04 0.00
3.6: 0.18 0.05 0.00 0.11 0.00 0.17 0.01
3.8: 0.36 0.17 0.00 0.14 0.00 0.23 0.13
4.0: 0.20 0.08 0.00 0.09 0.00 0.08 0.12
4.2: 0.16 0.04 0.04 0.07 0.00 0.03 0.13
4.4: 0.26 0.06 0.10 0.07 0.00 0.08 0.18
4.6: 0.30 0.07 0.17 0.03 0.00 0.13 0.17
4.8: 0.17 0.04 0.11 0.00 0.00 0.08 0.08
5.0: 0.16 0.04 0.10 0.00 0.00 0.08 0.08
5.2: 0.19 0.05 0.13 0.00 0.00 0.10 0.10
5.4: 0.23 0.05 0.15 0.00 0.00 0.11 0.11
5.6: 0.13 0.03 0.08 0.00 0.00 0.06 0.06
5.8: 0.17 0.04 0.11 0.00 0.00 0.08 0.08
6.0: 0.16 0.04 0.10 0.00 0.00 0.08 0.08
6.2: 0.01 0.00 0.00 0.00 0.00 0.00 0.00
7.0: 0.04 0.01 0.00 0.00 0.01 0.02 0.02
7.2: 0.12 0.04 0.00 0.00 0.04 0.06 0.06
7.4: 0.15 0.05 0.00 0.00 0.06 0.07 0.07
7.6: 0.10 0.04 0.00 0.00 0.04 0.05 0.05
7.8: 0.01 0.01 0.00 0.00 0.01 0.01 0.01
9.2: 0.02 0.00 0.00 0.00 0.00 0.01 0.01
9.4: 0.05 0.00 0.00 0.00 0.00 0.03 0.03
9.6: 0.05 0.00 0.00 0.00 0.00 0.03 0.03
9.8: 0.02 0.00 0.00 0.00 0.00 0.01 0.01
10.0: 0.10 0.01 0.00 0.00 0.00 0.05 0.05
10.2: 0.11 0.01 0.00 0.00 0.00 0.06 0.06
10.4: 0.06 0.01 0.00 0.00 0.00 0.03 0.03
10.6: 0.10 0.01 0.00 0.00 0.00 0.05 0.05
10.8: 0.13 0.01 0.00 0.00 0.00 0.07 0.07
11.0: 0.12 0.01 0.00 0.00 0.00 0.06 0.06
11.2: 0.13 0.01 0.00 0.00 0.00 0.06 0.06
11.4: 0.14 0.02 0.00 0.00 0.00 0.07 0.07
11.6: 0.18 0.02 0.00 0.00 0.00 0.09 0.09
11.8: 0.19 0.02 0.00 0.00 0.00 0.09 0.09
12.0: 0.20 0.03 0.00 0.00 0.00 0.10 0.10
12.2: 0.30 0.04 0.00 0.00 0.00 0.15 0.15
12.4: 0.28 0.04 0.00 0.00 0.00 0.14 0.14
12.6: 0.28 0.04 0.00 0.00 0.00 0.14 0.14
12.8: 0.21 0.03 0.00 0.00 0.00 0.10 0.10
13.0: 0.21 0.03 0.00 0.00 0.00 0.11 0.11
13.2: 0.22 0.03 0.00 0.00 0.00 0.11 0.11
13.4: 0.21 0.03 0.00 0.00 0.00 0.11 0.11
13.6: 0.25 0.03 0.00 0.00 0.00 0.13 0.12
13.8: 0.25 0.03 0.00 0.00 0.00 0.12 0.13

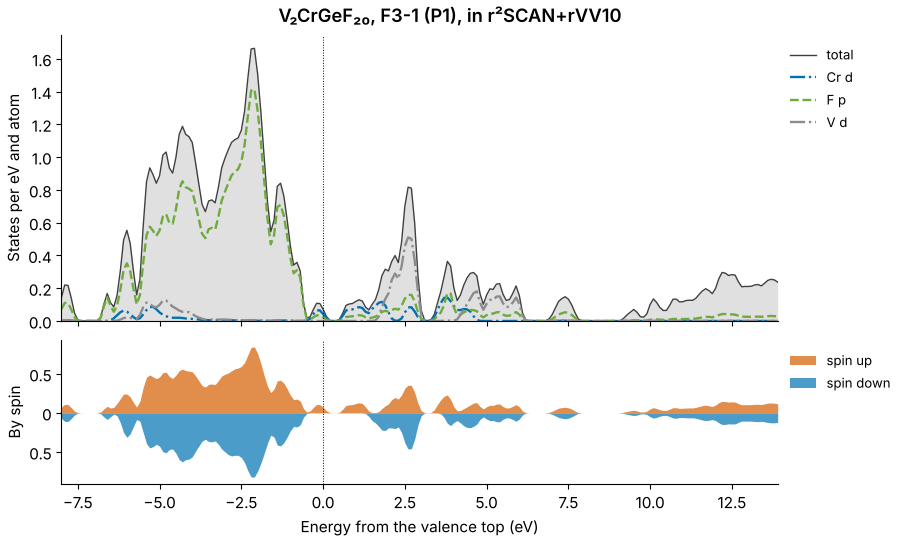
Density of states of F3-1, smeared by 0.1 eV. The gap on the k-mesh is 0.70 eV. The valence top has most weight on Cr d, and the conduction bottom on Cr d. No bands along a path were calculated for this cell of 48 atoms.

F3-16, an ordered state, has 48 atoms in the cell that was calculated.
The relaxation didn't finish. Its last structure:
P1; a 5.385, b 10.478, c 12.569, α 69.6, β 78.4, γ 89.8
V 0.852 0.018 0.288
V 0.256 0.839 0.490
V 0.504 0.031 0.959
V 0.884 0.578 0.197
Cr 0.038 0.436 0.870
Cr 0.088 0.979 0.780
Ge 0.739 0.471 0.579
Ge 0.463 0.507 0.029
F 0.446 0.886 0.083
F 0.279 0.542 0.913
F 0.764 0.545 0.917
F 0.250 0.112 0.003
F 0.721 0.109 0.003
F 0.461 0.337 0.044
F 0.264 0.677 0.481
F 0.623 0.550 0.674
F 0.019 0.405 0.605
F 0.564 0.876 0.368
F 0.274 0.015 0.453
F 0.532 0.345 0.587
F 0.976 0.341 0.013
F 0.790 0.041 0.420
F 0.281 0.350 0.826
F 0.643 0.127 0.228
F 0.092 0.576 0.746
F 0.114 0.129 0.227
F 0.819 0.352 0.834
F 0.072 0.878 0.364
F 0.651 0.472 0.145
F 0.571 0.142 0.816
F 0.776 0.933 0.902
F 0.833 0.426 0.314
F 0.466 0.676 0.013
F 0.281 0.934 0.904
F 0.302 0.428 0.380
F 0.287 0.286 0.406
F 0.436 0.807 0.592
F 0.789 0.596 0.445
F 0.894 0.931 0.192
F 0.969 0.809 0.585
F 0.076 0.808 0.812
F 0.162 0.470 0.141
F 0.366 0.017 0.679
F 0.948 0.679 0.053
F 0.077 0.132 0.798
F 0.630 0.656 0.241
F 0.909 0.017 0.677
F 0.106 0.655 0.237
V has 6 F at 1.69–2.03 Å; Cr has 6 F at 1.69–1.98 Å; Ge has 4 or 6 F at 1.69–1.87 Å.
By those neighbours, the V polyhedra share corners with one another and form isolated groups and chains; no two Cr share an anion; no two Ge share an anion. All the bonds between cations and anions together form isolated groups and chains.
Volume 13.52 Å³/atom. Energy +36.4 meV/atom above DFT's lowest, where the learned potential had +6.2 above its own lowest of these.
On the final k-mesh, 5×3×2, the largest force is 0.059 eV/Å.
The gap is 0.64 eV, and direct to within rounding.
The valence top lies at k = (0.400, 0.000, 0.500) in the calculated cell's axes in the up spin, and is 65% Cr d and 35% F p. Its inverse masses along x, y and z are 0.23, 0.01 and 0.01 per electron mass.
The conduction bottom lies at k = (0.400, 0.000, 0.000) in the calculated cell's axes in the up spin, and is 71% Cr d and 28% F p. Its inverse masses along x, y and z are 0.09, 0.02 and 0.00 per electron mass.
The net moment's size is 2.00 μB for the 48 atoms, with F -0.06 to 0.04 and Cr 0.97 in the atoms' spheres.
The relaxation and the bands in r²SCAN+rVV10 took 18539 s on 16 CPU cores (AMD EPYC).

F3-3, an ordering of polymorph F3, has 48 atoms in the cell that was calculated.
Its relaxation, from the learned potential's structure, with the volume in Å³/atom, the pressure in GPa, the largest force in eV/Å and the energy in meV/atom above the last step's:
14.326 +1.17 0.606 +2.01
14.041 +1.45 0.619 +1.69
13.952 -0.01 0.118 +0.28
13.933 -0.15 0.128 +0.26
13.960 +0.06 0.042 +0.02
13.997 +0.01 0.079 +0.18
13.976 -0.03 0.025 -0.01
13.923 0.00 0.034 0.00
Relaxed:
P1; a 5.395, b 10.457, c 12.736, α 107.5, β 102.2, γ 90.0
V 0.533 0.025 0.041
V 0.912 0.580 0.802
V 0.119 0.949 0.214
V 0.720 0.600 0.417
Cr 0.868 0.025 0.713
Cr 0.073 0.423 0.123
Ge 0.287 0.818 0.551
Ge 0.490 0.493 0.959
F 0.469 0.890 0.919
F 0.789 0.524 0.071
F 0.303 0.525 0.071
F 0.749 0.108 0.000
F 0.280 0.110 0.000
F 0.484 0.325 0.947
F 0.301 0.666 0.579
F 0.652 0.621 0.285
F 0.477 0.488 0.397
F 0.102 0.882 0.661
F 0.271 0.966 0.518
F 0.945 0.488 0.396
F 0.005 0.326 0.987
F 0.800 0.018 0.576
F 0.868 0.342 0.170
F 0.120 0.140 0.758
F 0.128 0.563 0.236
F 0.662 0.140 0.758
F 0.327 0.344 0.170
F 0.582 0.882 0.661
F 0.189 0.464 0.850
F 0.603 0.121 0.181
F 0.307 0.921 0.091
F 0.856 0.442 0.684
F 0.498 0.663 0.974
F 0.807 0.920 0.091
F 0.316 0.430 0.608
F 0.326 0.302 0.623
F 0.986 0.750 0.443
F 0.794 0.647 0.562
F 0.923 0.961 0.822
F 0.481 0.750 0.443
F 0.096 0.776 0.170
F 0.679 0.464 0.849
F 0.929 0.971 0.308
F 0.980 0.664 0.944
F 0.116 0.111 0.206
F 0.131 0.667 0.768
F 0.401 0.970 0.309
F 0.658 0.664 0.765
V has 6 F at 1.69–2.03 Å; Cr has 6 F at 1.69–2.00 Å; Ge has 6 F at 1.72–1.87 Å.
By those neighbours, the V polyhedra share corners with one another and form isolated groups and chains; no two Cr share an anion; no two Ge share an anion. All the bonds between cations and anions together form isolated groups and chains.

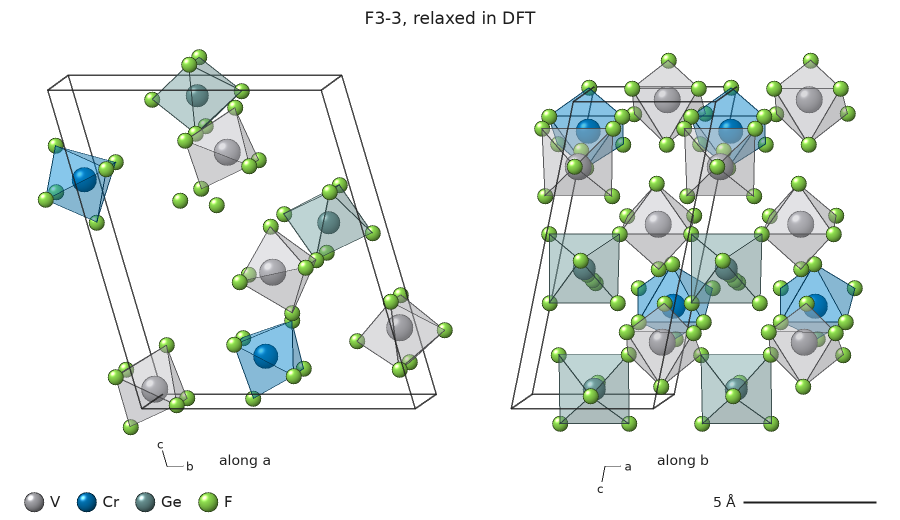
F3-3, relaxed in DFT, seen along a (left) and along b (right), with its conventional cell outlined. Polyhedra are drawn round V, Cr and Ge.

Volume 13.92 Å³/atom. Energy +30.3 meV/atom above DFT's lowest, where the learned potential had +3.6 above its own lowest of these.
On the final k-mesh, 5×3×2, the largest force is 0.030 eV/Å.
The gap is 0.75 eV, and direct to within rounding.
The valence top lies at k = (0.400, 0.333, 0.000) in the calculated cell's axes in the up spin, and is 65% Cr d and 35% F p. Its inverse masses along x, y and z are 0.21, 0.01 and 0.00 per electron mass.
The conduction bottom lies at k = (-0.400, 0.333, 0.000) in the calculated cell's axes in the up spin, and is 72% Cr d and 28% F p. Its inverse masses along x, y and z are 0.06, 0.00 and 0.00 per electron mass.
The net moment's size is 2.00 μB for the 48 atoms, with F -0.06 to 0.04 and Cr 0.98 in the atoms' spheres.
The relaxation and the bands in r²SCAN+rVV10 took 14080 s on 16 CPU cores (AMD EPYC).
The density of states per eV and atom, smeared by 0.1 eV, against the energy in eV from the valence top. An orbital's share counts only what lies in the atoms' spheres. Energies with no states are left out. Columns: total, F p, V d, Cr d, Ge s, up, down.
-8.0: 0.16 0.08 0.00 0.00 0.04 0.08 0.08
-7.8: 0.18 0.09 0.00 0.00 0.05 0.09 0.09
-7.6: 0.06 0.03 0.00 0.00 0.02 0.03 0.03
-6.8: 0.05 0.04 0.00 0.00 0.00 0.02 0.02
-6.6: 0.15 0.13 0.00 0.00 0.00 0.08 0.08
-6.4: 0.05 0.03 0.00 0.01 0.00 0.04 0.01
-6.2: 0.30 0.19 0.01 0.05 0.00 0.20 0.11
-6.0: 0.54 0.34 0.02 0.06 0.00 0.24 0.30
-5.8: 0.37 0.24 0.02 0.03 0.00 0.16 0.21
-5.6: 0.41 0.26 0.07 0.01 0.00 0.21 0.20
-5.4: 0.75 0.46 0.10 0.06 0.00 0.43 0.31
-5.2: 0.96 0.59 0.09 0.10 0.00 0.48 0.48
-5.0: 0.96 0.60 0.11 0.05 0.00 0.49 0.46
-4.8: 0.93 0.59 0.10 0.03 0.00 0.48 0.45
-4.6: 0.90 0.60 0.09 0.02 0.00 0.45 0.45
-4.4: 1.16 0.82 0.06 0.02 0.00 0.55 0.61
-4.2: 1.14 0.81 0.06 0.02 0.00 0.54 0.60
-4.0: 1.00 0.73 0.03 0.01 0.00 0.47 0.53
-3.8: 0.89 0.67 0.02 0.01 0.00 0.44 0.45
-3.6: 0.70 0.53 0.01 0.01 0.00 0.35 0.35
-3.4: 0.71 0.55 0.01 0.00 0.00 0.35 0.36
-3.2: 0.83 0.65 0.01 0.00 0.00 0.42 0.41
-3.0: 0.98 0.78 0.01 0.01 0.00 0.48 0.50
-2.8: 1.10 0.90 0.01 0.00 0.00 0.54 0.55
-2.6: 1.09 0.91 0.00 0.00 0.00 0.57 0.52
-2.4: 1.37 1.15 0.00 0.00 0.00 0.68 0.68
-2.2: 1.67 1.41 0.01 0.00 0.00 0.84 0.82
-2.0: 1.47 1.25 0.00 0.00 0.00 0.74 0.73
-1.8: 0.93 0.80 0.00 0.00 0.00 0.44 0.49
-1.6: 0.61 0.52 0.00 0.00 0.00 0.29 0.32
-1.4: 0.76 0.65 0.00 0.00 0.00 0.38 0.38
-1.2: 0.70 0.59 0.00 0.00 0.00 0.35 0.35
-1.0: 0.43 0.37 0.00 0.00 0.00 0.22 0.22
-0.8: 0.41 0.36 0.00 0.00 0.00 0.21 0.21
-0.6: 0.06 0.05 0.00 0.00 0.00 0.03 0.03
-0.4: 0.02 0.01 0.00 0.01 0.00 0.02 0.00
-0.2: 0.11 0.03 0.00 0.07 0.00 0.11 0.00
0.0: 0.08 0.02 0.00 0.05 0.00 0.08 0.00
0.2: 0.01 0.00 0.00 0.00 0.00 0.01 0.00
0.6: 0.02 0.01 0.00 0.01 0.00 0.02 0.00
0.8: 0.13 0.03 0.00 0.09 0.00 0.13 0.00
1.0: 0.08 0.02 0.00 0.05 0.00 0.08 0.00
1.2: 0.17 0.04 0.00 0.11 0.00 0.16 0.00
1.4: 0.05 0.01 0.00 0.03 0.00 0.02 0.03
1.6: 0.17 0.03 0.03 0.10 0.00 0.02 0.15
1.8: 0.31 0.06 0.12 0.11 0.00 0.08 0.23
2.0: 0.35 0.07 0.18 0.07 0.00 0.13 0.22
2.2: 0.42 0.08 0.30 0.00 0.00 0.21 0.21
2.4: 0.55 0.11 0.39 0.01 0.00 0.27 0.28
2.6: 0.76 0.15 0.47 0.08 0.00 0.33 0.43
2.8: 0.50 0.10 0.30 0.06 0.00 0.21 0.29
3.0: 0.03 0.01 0.02 0.00 0.00 0.01 0.02
3.4: 0.05 0.01 0.00 0.03 0.00 0.05 0.00
3.6: 0.18 0.06 0.00 0.10 0.00 0.15 0.02
3.8: 0.37 0.18 0.00 0.14 0.00 0.24 0.12
4.0: 0.20 0.07 0.01 0.10 0.00 0.08 0.12
4.2: 0.20 0.05 0.06 0.07 0.00 0.05 0.15
4.4: 0.24 0.06 0.10 0.06 0.00 0.07 0.17
4.6: 0.32 0.07 0.18 0.03 0.00 0.13 0.19
4.8: 0.14 0.03 0.09 0.00 0.00 0.07 0.07
5.0: 0.18 0.04 0.12 0.00 0.00 0.09 0.09
5.2: 0.18 0.04 0.12 0.00 0.00 0.09 0.09
5.4: 0.22 0.05 0.15 0.00 0.00 0.11 0.11
5.6: 0.14 0.04 0.10 0.00 0.00 0.07 0.07
5.8: 0.20 0.05 0.13 0.00 0.00 0.10 0.10
6.0: 0.10 0.02 0.07 0.00 0.00 0.05 0.05
7.0: 0.06 0.02 0.00 0.00 0.02 0.03 0.03
7.2: 0.11 0.04 0.00 0.00 0.04 0.05 0.05
7.4: 0.15 0.06 0.00 0.00 0.06 0.08 0.08
7.6: 0.08 0.03 0.00 0.00 0.03 0.04 0.04
7.8: 0.02 0.01 0.00 0.00 0.01 0.01 0.01
9.0: 0.01 0.00 0.00 0.00 0.00 0.00 0.00
9.2: 0.04 0.00 0.00 0.00 0.00 0.02 0.02
9.4: 0.07 0.00 0.00 0.00 0.00 0.04 0.04
9.6: 0.01 0.00 0.00 0.00 0.00 0.01 0.01
9.8: 0.04 0.00 0.00 0.00 0.00 0.02 0.02
10.0: 0.12 0.01 0.00 0.00 0.00 0.06 0.06
10.2: 0.09 0.01 0.00 0.00 0.00 0.04 0.05
10.4: 0.06 0.01 0.00 0.00 0.00 0.03 0.03
10.6: 0.11 0.01 0.00 0.00 0.00 0.05 0.05
10.8: 0.13 0.01 0.00 0.00 0.00 0.06 0.07
11.0: 0.14 0.01 0.00 0.00 0.00 0.07 0.07
11.2: 0.12 0.01 0.00 0.00 0.00 0.06 0.06
11.4: 0.15 0.02 0.00 0.00 0.00 0.07 0.07
11.6: 0.18 0.02 0.00 0.00 0.00 0.09 0.09
11.8: 0.18 0.02 0.00 0.00 0.00 0.09 0.09
12.0: 0.23 0.03 0.00 0.00 0.00 0.12 0.11
12.2: 0.28 0.04 0.00 0.00 0.00 0.14 0.14
12.4: 0.29 0.04 0.00 0.00 0.00 0.14 0.14
12.6: 0.25 0.03 0.00 0.00 0.00 0.12 0.12
12.8: 0.22 0.03 0.00 0.00 0.00 0.11 0.11
13.0: 0.22 0.03 0.00 0.00 0.00 0.11 0.11
13.2: 0.21 0.03 0.00 0.00 0.00 0.11 0.10
13.4: 0.22 0.03 0.00 0.00 0.00 0.11 0.11
13.6: 0.25 0.03 0.00 0.00 0.00 0.13 0.13
13.8: 0.25 0.03 0.00 0.00 0.00 0.13 0.13

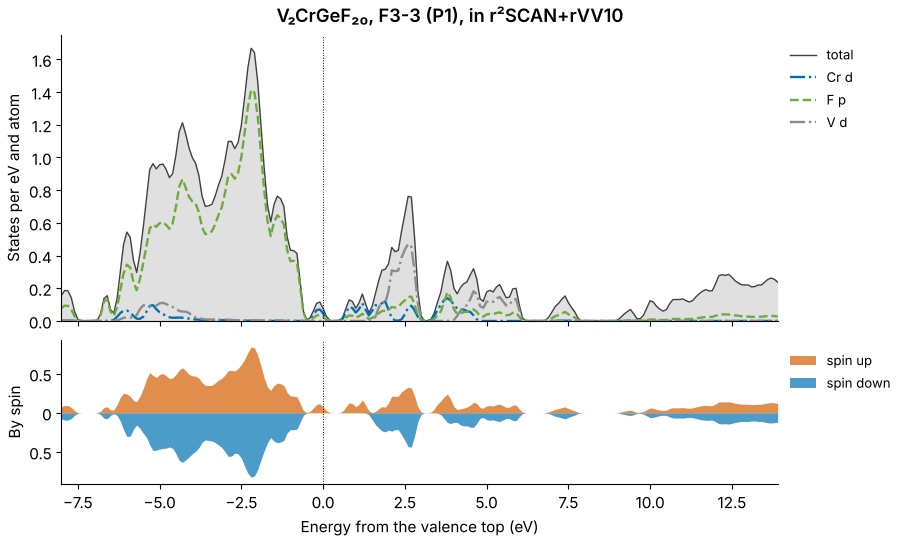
Density of states of F3-3, smeared by 0.1 eV. The gap on the k-mesh is 0.75 eV. The valence top has most weight on Cr d, and the conduction bottom on Cr d. No bands along a path were calculated for this cell of 48 atoms.

F3-45, an ordering of polymorph F3, has 48 atoms in the cell that was calculated.
Relaxed:
P1; a 5.417, b 11.215, c 12.568, α 63.8, β 84.3, γ 83.6
V 0.987 0.305 0.103
V 0.348 0.939 0.072
V 0.854 0.724 0.258
V 0.476 0.526 0.929
Cr 0.344 0.360 0.681
Cr 0.450 0.160 0.416
Ge 0.896 0.259 0.552
Ge 0.925 0.870 0.815
F 0.378 0.908 0.948
F 0.717 0.445 0.056
F 0.212 0.448 0.054
F 0.561 0.054 0.025
F 0.095 0.051 0.026
F 0.510 0.367 0.937
F 0.927 0.086 0.604
F 0.452 0.291 0.281
F 0.244 0.073 0.391
F 0.630 0.241 0.661
F 0.866 0.430 0.500
F 0.702 0.069 0.392
F 0.013 0.341 0.953
F 0.359 0.431 0.531
F 0.777 0.188 0.143
F 0.552 0.451 0.698
F 0.955 0.324 0.233
F 0.094 0.456 0.700
F 0.243 0.193 0.141
F 0.113 0.243 0.663
F 0.253 0.589 0.828
F 0.317 0.916 0.218
F 0.117 0.796 0.130
F 0.698 0.860 0.736
F 0.440 0.647 0.980
F 0.614 0.798 0.128
F 0.393 0.829 0.499
F 0.476 0.701 0.581
F 0.678 0.272 0.442
F 0.433 0.082 0.565
F 0.340 0.236 0.819
F 0.162 0.274 0.443
F 0.891 0.595 0.217
F 0.720 0.585 0.829
F 0.606 0.670 0.356
F 0.924 0.730 0.947
F 0.818 0.886 0.242
F 0.209 0.867 0.747
F 0.076 0.669 0.359
F 0.870 0.002 0.850
V has 6 F at 1.70–2.01 Å; Cr has 6 F at 1.68–2.01 Å; Ge has 4 or 6 F at 1.69–1.85 Å.
By those neighbours, the V polyhedra share corners with one another and form chains; no two Cr share an anion; no two Ge share an anion. All the bonds between cations and anions together form isolated groups and chains.
Volume 14.16 Å³/atom. Energy +36.4 meV/atom above DFT's lowest, where the learned potential had +9.6 above its own lowest of these.
On the final k-mesh, 4×3×2, the largest force is 0.033 eV/Å.
The gap is 0.87 eV, and direct to within 0.005 eV.
The valence top lies at k = (0.500, 0.333, 0.000) in the calculated cell's axes in the up spin, and is 64% Cr d and 36% F p. Its inverse masses along x, y and z are 0.25, 0.07 and 0.01 per electron mass.
The conduction bottom lies at k = (0.500, 0.000, 0.500) in the calculated cell's axes in the up spin, and is 71% Cr d and 28% F p. Its inverse masses along x, y and z are 0.07, 0.01 and 0.00 per electron mass.
The net moment's size is 2.00 μB for the 48 atoms, with Cr 0.98 and F -0.06 to 0.04 in the atoms' spheres.
The relaxation and the bands in r²SCAN+rVV10 took 27394 s on 60 CPU cores (AMD EPYC), not counting earlier runs of it.

F3-8, an ordering of polymorph F3, has 48 atoms in the cell that was calculated.
Its relaxation, from the learned potential's structure, with the volume in Å³/atom, the pressure in GPa, the largest force in eV/Å and the energy in meV/atom above the last step's:
14.356 +1.17 0.663 +2.09
14.070 +1.43 0.669 +1.72
13.948 -0.05 0.138 +0.34
13.907 -0.13 0.151 +0.21
13.951 +0.05 0.048 +0.02
13.995 +0.01 0.058 +0.03
13.999 -0.07 0.036 0.00
Relaxed:
P1; a 5.393, b 10.517, c 12.740, α 107.5, β 102.2, γ 90.0
V 0.156 0.972 0.286
V 0.950 0.581 0.878
V 0.907 0.051 0.787
V 0.305 0.402 0.583
Cr 0.493 0.979 0.959
Cr 0.107 0.416 0.194
Ge 0.738 0.184 0.451
Ge 0.531 0.503 0.041
F 0.552 0.111 0.078
F 0.723 0.476 0.930
F 0.230 0.475 0.930
F 0.743 0.892 0.000
F 0.286 0.892 0.000
F 0.539 0.671 0.055
F 0.723 0.332 0.418
F 0.367 0.385 0.715
F 0.081 0.515 0.601
F 0.443 0.117 0.342
F 0.757 0.039 0.487
F 0.550 0.514 0.603
F 0.021 0.676 0.017
F 0.227 0.977 0.425
F 0.692 0.660 0.834
F 0.368 0.862 0.240
F 0.892 0.439 0.762
F 0.900 0.861 0.241
F 0.163 0.659 0.833
F 0.925 0.116 0.342
F 0.344 0.530 0.152
F 0.424 0.884 0.821
F 0.214 0.080 0.910
F 0.167 0.547 0.313
F 0.522 0.334 0.021
F 0.722 0.081 0.910
F 0.704 0.562 0.387
F 0.702 0.691 0.377
F 0.545 0.255 0.558
F 0.234 0.353 0.437
F 0.101 0.041 0.177
F 0.040 0.255 0.558
F 0.928 0.223 0.828
F 0.829 0.530 0.151
F 0.624 0.028 0.693
F 0.038 0.336 0.054
F 0.910 0.888 0.794
F 0.354 0.326 0.229
F 0.096 0.028 0.693
F 0.895 0.326 0.229
V has 6 F at 1.69–2.02 Å; Cr has 6 F at 1.68–2.01 Å; Ge has 6 F at 1.72–1.88 Å.
By those neighbours, no two V share an anion; no two Cr share an anion; no two Ge share an anion. All the bonds between cations and anions together form isolated groups and chains.

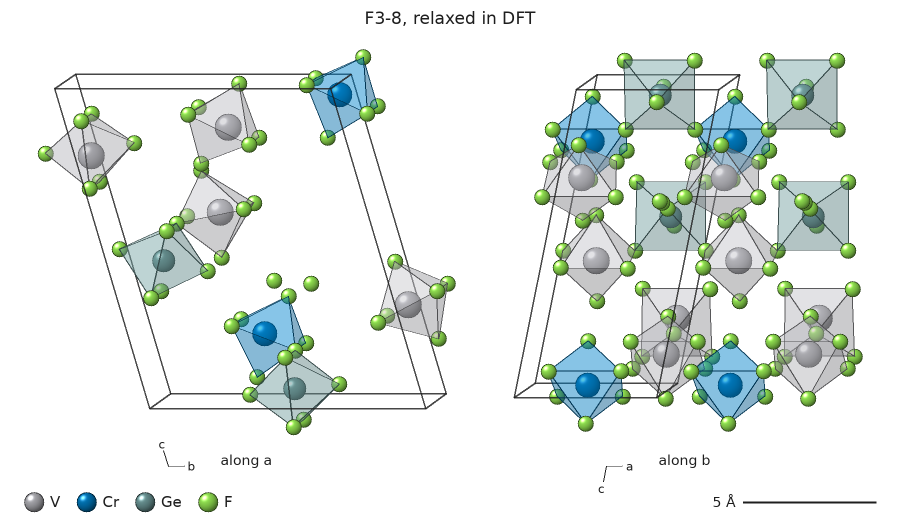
F3-8, relaxed in DFT, seen along a (left) and along b (right), with its conventional cell outlined. Polyhedra are drawn round V, Cr and Ge.

Volume 14.00 Å³/atom. Energy +30.4 meV/atom above DFT's lowest, where the learned potential had +4.2 above its own lowest of these.
On the final k-mesh, 5×3×2, the largest force is 0.033 eV/Å.
The gap is 0.70 eV, and direct.
The valence top lies at k = (0.400, 0.000, 0.000) in the calculated cell's axes in the up spin, and is 64% Cr d and 35% F p. Its inverse masses along x, y and z are 0.24, 0.00 and 0.00 per electron mass.
The conduction bottom lies at k = (0.400, 0.000, 0.000) in the calculated cell's axes in the up spin, and is 71% Cr d and 28% F p. Its inverse masses along x, y and z are 0.07, 0.01 and 0.00 per electron mass.
The net moment's size is 2.00 μB for the 48 atoms, with F -0.06 to 0.04 and Cr 0.97 in the atoms' spheres.
The relaxation and the bands in r²SCAN+rVV10 took 15913 s on 16 CPU cores (AMD EPYC).
The density of states per eV and atom, smeared by 0.1 eV, against the energy in eV from the valence top. An orbital's share counts only what lies in the atoms' spheres. Energies with no states are left out. Columns: total, F p, V d, Cr d, Ge s, Ge p, up, down.
-8.0: 0.17 0.09 0.00 0.00 0.05 0.00 0.08 0.09
-7.8: 0.01 0.00 0.00 0.00 0.00 0.00 0.00 0.00
-7.2: 0.01 0.01 0.00 0.00 0.00 0.00 0.01 0.01
-7.0: 0.16 0.14 0.00 0.00 0.00 0.00 0.08 0.08
-6.8: 0.04 0.03 0.00 0.00 0.00 0.00 0.02 0.02
-6.6: 0.02 0.01 0.00 0.00 0.00 0.00 0.01 0.01
-6.4: 0.34 0.21 0.03 0.02 0.00 0.02 0.19 0.14
-6.2: 0.59 0.37 0.04 0.05 0.00 0.03 0.32 0.28
-6.0: 0.30 0.19 0.02 0.05 0.00 0.01 0.13 0.17
-5.8: 0.54 0.34 0.09 0.04 0.00 0.00 0.26 0.28
-5.6: 0.90 0.56 0.13 0.04 0.00 0.00 0.46 0.43
-5.4: 0.94 0.58 0.09 0.07 0.00 0.00 0.50 0.44
-5.2: 1.13 0.71 0.11 0.06 0.00 0.01 0.59 0.54
-5.0: 1.01 0.64 0.10 0.04 0.00 0.00 0.51 0.49
-4.8: 0.93 0.64 0.06 0.03 0.00 0.01 0.44 0.48
-4.6: 1.08 0.76 0.05 0.03 0.00 0.01 0.54 0.54
-4.4: 0.92 0.66 0.04 0.02 0.00 0.02 0.46 0.47
-4.2: 0.85 0.62 0.02 0.02 0.00 0.02 0.40 0.44
-4.0: 0.87 0.66 0.01 0.01 0.00 0.01 0.40 0.48
-3.8: 0.99 0.75 0.01 0.01 0.00 0.01 0.49 0.50
-3.6: 0.73 0.56 0.01 0.01 0.00 0.01 0.36 0.36
-3.4: 0.85 0.67 0.01 0.01 0.00 0.00 0.43 0.42
-3.2: 0.92 0.74 0.01 0.00 0.00 0.00 0.45 0.47
-3.0: 1.17 0.96 0.00 0.00 0.00 0.00 0.58 0.58
-2.8: 1.13 0.94 0.00 0.00 0.00 0.00 0.57 0.56
-2.6: 1.47 1.24 0.00 0.00 0.00 0.00 0.75 0.72
-2.4: 1.66 1.41 0.01 0.00 0.00 0.00 0.83 0.83
-2.2: 1.41 1.21 0.00 0.00 0.00 0.00 0.72 0.69
-2.0: 0.74 0.64 0.00 0.00 0.00 0.00 0.36 0.38
-1.8: 0.54 0.46 0.00 0.00 0.00 0.00 0.27 0.27
-1.6: 0.69 0.58 0.00 0.00 0.00 0.00 0.34 0.36
-1.4: 0.80 0.68 0.00 0.00 0.00 0.00 0.39 0.41
-1.2: 0.50 0.43 0.00 0.00 0.00 0.00 0.25 0.25
-1.0: 0.15 0.13 0.00 0.00 0.00 0.00 0.08 0.08
-0.4: 0.03 0.01 0.00 0.02 0.00 0.00 0.03 0.00
-0.2: 0.10 0.03 0.00 0.06 0.00 0.00 0.10 0.00
0.0: 0.07 0.02 0.00 0.04 0.00 0.00 0.07 0.00
0.2: 0.01 0.00 0.00 0.00 0.00 0.00 0.01 0.00
0.6: 0.04 0.01 0.00 0.03 0.00 0.00 0.04 0.00
0.8: 0.13 0.03 0.00 0.09 0.00 0.00 0.13 0.00
1.0: 0.14 0.04 0.00 0.09 0.00 0.00 0.14 0.00
1.2: 0.10 0.03 0.00 0.06 0.00 0.00 0.10 0.00
1.4: 0.12 0.02 0.05 0.04 0.00 0.00 0.04 0.09
1.6: 0.54 0.10 0.29 0.11 0.00 0.00 0.19 0.35
1.8: 0.54 0.11 0.26 0.13 0.00 0.00 0.17 0.36
2.0: 0.63 0.13 0.44 0.02 0.00 0.00 0.30 0.33
2.2: 0.61 0.13 0.43 0.00 0.00 0.00 0.31 0.30
2.4: 0.40 0.08 0.27 0.02 0.00 0.00 0.19 0.22
2.6: 0.18 0.03 0.06 0.07 0.00 0.00 0.04 0.13
2.8: 0.09 0.01 0.00 0.06 0.00 0.00 0.00 0.09
3.0: 0.01 0.00 0.00 0.00 0.00 0.00 0.00 0.01
3.2: 0.01 0.00 0.00 0.00 0.00 0.00 0.00 0.00
3.4: 0.18 0.12 0.00 0.04 0.00 0.00 0.12 0.06
3.6: 0.24 0.11 0.00 0.10 0.00 0.00 0.19 0.06
3.8: 0.25 0.06 0.03 0.14 0.00 0.00 0.17 0.08
4.0: 0.35 0.08 0.14 0.09 0.00 0.00 0.14 0.21
4.2: 0.39 0.09 0.20 0.06 0.00 0.00 0.15 0.24
4.4: 0.21 0.05 0.08 0.06 0.00 0.00 0.05 0.15
4.6: 0.05 0.01 0.02 0.02 0.00 0.00 0.02 0.04
4.8: 0.31 0.07 0.20 0.01 0.00 0.00 0.17 0.14
5.0: 0.43 0.10 0.26 0.02 0.00 0.00 0.20 0.22
5.2: 0.08 0.02 0.05 0.01 0.00 0.00 0.03 0.05
5.4: 0.12 0.03 0.07 0.00 0.00 0.00 0.06 0.05
5.6: 0.09 0.02 0.05 0.00 0.00 0.00 0.04 0.05
6.6: 0.01 0.00 0.00 0.00 0.00 0.00 0.00 0.00
6.8: 0.07 0.02 0.00 0.00 0.02 0.00 0.03 0.03
7.0: 0.14 0.05 0.01 0.00 0.05 0.00 0.07 0.07
7.2: 0.14 0.05 0.01 0.00 0.06 0.00 0.07 0.07
7.4: 0.06 0.02 0.00 0.00 0.02 0.00 0.03 0.03
8.8: 0.04 0.00 0.00 0.00 0.00 0.00 0.02 0.02
9.0: 0.07 0.00 0.00 0.00 0.00 0.00 0.03 0.03
9.2: 0.02 0.00 0.00 0.00 0.00 0.00 0.01 0.01
9.4: 0.02 0.00 0.00 0.00 0.00 0.00 0.01 0.01
9.6: 0.09 0.01 0.00 0.00 0.00 0.00 0.05 0.05
9.8: 0.09 0.01 0.00 0.00 0.00 0.00 0.05 0.05
10.0: 0.08 0.01 0.00 0.00 0.00 0.00 0.04 0.04
10.2: 0.08 0.01 0.00 0.00 0.00 0.00 0.04 0.04
10.4: 0.14 0.01 0.00 0.00 0.00 0.00 0.07 0.07
10.6: 0.13 0.01 0.00 0.00 0.00 0.00 0.07 0.07
10.8: 0.12 0.01 0.00 0.00 0.00 0.00 0.06 0.06
11.0: 0.12 0.01 0.00 0.00 0.00 0.01 0.06 0.06
11.2: 0.16 0.02 0.00 0.00 0.00 0.01 0.08 0.08
11.4: 0.18 0.02 0.00 0.00 0.00 0.02 0.09 0.09
11.6: 0.16 0.02 0.00 0.00 0.00 0.02 0.08 0.08
11.8: 0.28 0.04 0.00 0.00 0.00 0.03 0.14 0.14
12.0: 0.30 0.04 0.00 0.00 0.00 0.05 0.15 0.15
12.2: 0.28 0.04 0.00 0.00 0.00 0.05 0.14 0.14
12.4: 0.23 0.03 0.00 0.00 0.00 0.04 0.12 0.12
12.6: 0.21 0.03 0.00 0.00 0.00 0.02 0.11 0.11
12.8: 0.21 0.03 0.00 0.00 0.00 0.02 0.10 0.10
13.0: 0.22 0.03 0.00 0.00 0.00 0.02 0.11 0.11
13.2: 0.23 0.03 0.00 0.00 0.00 0.02 0.11 0.12
13.4: 0.26 0.03 0.00 0.00 0.00 0.02 0.13 0.13
13.6: 0.25 0.03 0.00 0.00 0.00 0.02 0.12 0.12

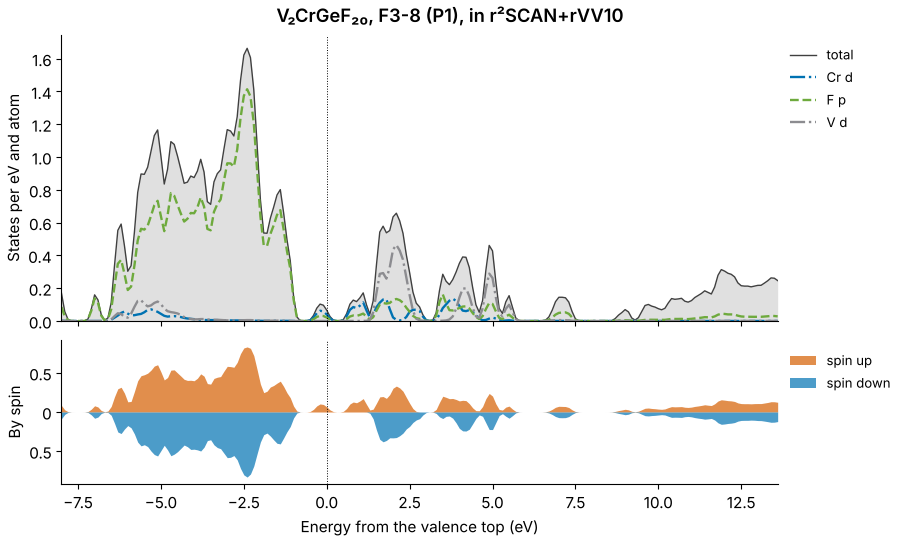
Density of states of F3-8, smeared by 0.1 eV. The gap on the k-mesh is 0.70 eV. The valence top has most weight on Cr d, and the conduction bottom on Cr d. No bands along a path were calculated for this cell of 48 atoms.

S168, an ordered state, has 48 atoms in the cell that was calculated.
Relaxed:
P1; a 5.379, b 9.261, c 13.748, α 84.5, β 81.5, γ 73.4
V 0.440 0.879 0.740
V 0.915 0.043 0.581
V 0.138 0.444 0.761
V 0.621 0.130 0.259
Cr 0.955 0.546 0.113
Cr 0.238 0.007 0.095
Ge 0.251 0.537 0.417
Ge 0.556 0.470 0.950
F 0.209 0.154 0.011
F 0.297 0.429 0.044
F 0.786 0.428 0.043
F 0.085 0.905 0.041
F 0.543 0.907 0.049
F 0.454 0.657 0.977
F 0.631 0.152 0.542
F 0.552 0.414 0.421
F 0.271 0.692 0.345
F 0.096 0.166 0.539
F 0.220 0.901 0.632
F 0.054 0.451 0.373
F 0.943 0.653 0.007
F 0.650 0.862 0.823
F 0.116 0.638 0.172
F 0.535 0.694 0.707
F 0.005 0.387 0.188
F 0.178 0.868 0.823
F 0.657 0.637 0.171
F 0.844 0.100 0.701
F 0.812 0.517 0.856
F 0.229 0.917 0.208
F 0.399 0.132 0.161
F 0.325 0.517 0.855
F 0.659 0.284 0.920
F 0.888 0.130 0.148
F 0.704 0.761 0.415
F 0.577 0.699 0.498
F 0.016 0.927 0.484
F 0.125 0.584 0.535
F 0.354 0.074 0.723
F 0.724 0.894 0.634
F 0.526 0.325 0.233
F 0.185 0.291 0.844
F 0.849 0.132 0.333
F 0.955 0.390 0.690
F 0.714 0.936 0.249
F 0.059 0.634 0.727
F 0.373 0.129 0.352
F 0.427 0.390 0.687
V has 6 F at 1.69–2.01 Å; Cr has 6 F at 1.68–2.00 Å; Ge has 4 or 6 F at 1.69–1.87 Å.
By those neighbours, the V polyhedra share corners with one another and form isolated groups and chains; no two Cr share an anion; no two Ge share an anion. All the bonds between cations and anions together form isolated groups and chains.
Volume 13.50 Å³/atom. Energy +35.8 meV/atom above DFT's lowest, where the learned potential had +5.2 above its own lowest of these.
On the final k-mesh, 5×3×2, the largest force is 0.028 eV/Å.
The gap is 0.71 eV, and direct.
The valence top lies at k = (-0.400, 0.333, 0.000) in the calculated cell's axes in the up spin, and is 64% Cr d and 35% F p. Its inverse masses along x, y and z are 0.25, 0.02 and 0.01 per electron mass.
The conduction bottom lies at k = (-0.400, 0.333, 0.000) in the calculated cell's axes in the up spin, and is 72% Cr d and 28% F p. Its inverse masses along x, y and z are 0.06, 0.02 and 0.00 per electron mass.
The net moment's size is 2.00 μB for the 48 atoms, with F -0.06 to 0.04 and Cr 0.97 to 0.98 in the atoms' spheres.
The relaxation and the bands in r²SCAN+rVV10 took 25383 s on 16 CPU cores (AMD EPYC).

S232, an ordered state, has 48 atoms in the cell that was calculated.
The relaxation didn't finish. Its last structure:
P1; a 5.142, b 9.499, c 14.319, α 74.2, β 82.8, γ 75.1
V 0.391 0.013 0.727
V 0.922 0.093 0.523
V 0.204 0.979 0.070
V 0.643 0.975 0.264
Cr 0.940 0.488 0.141
Cr 0.055 0.523 0.780
Ge 0.443 0.518 0.417
Ge 0.497 0.502 0.961
F 0.160 0.171 0.030
F 0.298 0.432 0.074
F 0.798 0.439 0.034
F 0.054 0.955 0.979
F 0.529 0.937 0.026
F 0.433 0.677 0.985
F 0.758 0.265 0.548
F 0.436 0.365 0.379
F 0.769 0.531 0.409
F 0.194 0.099 0.601
F 0.093 0.907 0.536
F 0.261 0.677 0.346
F 0.922 0.656 0.061
F 0.416 0.845 0.698
F 0.088 0.522 0.229
F 0.077 0.022 0.783
F 0.995 0.299 0.187
F 0.563 0.943 0.829
F 0.624 0.530 0.195
F 0.725 0.012 0.648
F 0.694 0.573 0.848
F 0.217 0.804 0.149
F 0.348 0.018 0.183
F 0.191 0.569 0.890
F 0.563 0.328 0.936
F 0.856 0.034 0.139
F 0.769 0.752 0.538
F 0.558 0.678 0.555
F 0.087 0.167 0.418
F 0.298 0.499 0.532
F 0.383 0.201 0.711
F 0.657 0.076 0.469
F 0.550 0.167 0.253
F 0.074 0.353 0.858
F 0.930 0.947 0.321
F 0.917 0.486 0.691
F 0.721 0.801 0.236
F 0.984 0.713 0.739
F 0.448 0.923 0.366
F 0.373 0.491 0.728
V has 6 F at 1.69–2.04 Å; Cr has 6 F at 1.69–1.99 Å; Ge has 4 or 6 F at 1.69–1.86 Å.
By those neighbours, the V polyhedra share corners with one another and form chains; no two Cr share an anion; no two Ge share an anion. All the bonds between cations and anions together form isolated groups and chains.
Volume 13.53 Å³/atom. Energy +36.6 meV/atom above DFT's lowest, where the learned potential had +6.7 above its own lowest of these.
On the final k-mesh, 5×3×2, the largest force is 0.057 eV/Å.
The gap is 0.88 eV, and direct to within 0.005 eV.
The valence top lies at k = (0.400, 0.333, 0.500) in the calculated cell's axes in the up spin, and is 63% Cr d and 36% F p. Its inverse masses along x, y and z are 0.19, 0.00 and 0.02 per electron mass.
The conduction bottom lies at k = (0.400, 0.000, 0.000) in the calculated cell's axes in the up spin, and is 72% Cr d and 28% F p. Its inverse masses along x, y and z are 0.06, 0.01 and 0.01 per electron mass.
The net moment's size is 2.00 μB for the 48 atoms, with F -0.06 to 0.05 and Cr 0.97 in the atoms' spheres.
The relaxation and the bands in r²SCAN+rVV10 took 40055 s on 16 CPU cores (AMD EPYC).

S339, an ordered state, has 48 atoms in the cell that was calculated.
Relaxed:
P1; a 5.222, b 9.213, c 15.123, α 73.0, β 85.0, γ 74.1
V 0.310 0.640 0.846
V 0.570 0.645 0.495
V 0.025 0.229 0.752
V 0.932 0.889 0.564
Cr 0.554 0.067 0.929
Cr 0.845 0.475 0.021
Ge 0.240 0.743 0.215
Ge 0.550 0.206 0.256
F 0.484 0.220 0.975
F 0.146 0.493 0.941
F 0.637 0.514 0.911
F 0.857 0.975 0.979
F 0.395 0.952 0.013
F 0.773 0.674 0.993
F 0.691 0.833 0.501
F 0.985 0.697 0.633
F 0.684 0.974 0.628
F 0.220 0.786 0.486
F 0.455 0.492 0.491
F 0.185 0.925 0.613
F 0.274 0.737 0.931
F 0.137 0.648 0.320
F 0.000 0.734 0.802
F 0.575 0.680 0.202
F 0.370 0.492 0.793
F 0.090 0.714 0.129
F 0.481 0.753 0.768
F 0.576 0.733 0.377
F 0.566 0.461 0.089
F 0.588 0.965 0.850
F 0.211 0.181 0.867
F 0.037 0.438 0.114
F 0.926 0.287 0.014
F 0.719 0.206 0.832
F 0.196 0.305 0.431
F 0.280 0.205 0.519
F 0.525 0.620 0.613
F 0.904 0.048 0.468
F 0.149 0.938 0.207
F 0.899 0.547 0.503
F 0.926 0.418 0.761
F 0.517 0.158 0.158
F 0.841 0.266 0.655
F 0.866 0.217 0.263
F 0.089 0.025 0.776
F 0.342 0.382 0.259
F 0.317 0.243 0.694
F 0.479 0.064 0.347
V has 6 F at 1.69–2.03 Å; Cr has 6 F at 1.69–1.97 Å; Ge has 4 F at 1.69–1.70 Å.
By those neighbours, the V polyhedra share corners with one another and form isolated groups and chains; no two Cr share an anion; no two Ge share an anion. All the bonds between cations and anions together form isolated groups and chains.
Volume 13.94 Å³/atom. Energy +44.6 meV/atom above DFT's lowest, where the learned potential had +9.0 above its own lowest of these.
On the final k-mesh, 5×3×2, the largest force is 0.025 eV/Å.
The gap is 0.80 eV, and the smallest direct one 0.81 eV.
The valence top lies at k = (0.400, 0.333, 0.500) in the calculated cell's axes in the up spin, and is 64% Cr d and 36% F p. Its inverse masses along x, y and z are 0.25, 0.01 and 0.01 per electron mass.
The conduction bottom lies at k = (-0.200, 0.333, 0.000) in the calculated cell's axes in the up spin, and is 73% Cr d and 26% F p. Its inverse masses along x, y and z are 0.04, 0.16 and 0.00 per electron mass.
The net moment's size is 2.00 μB for the 48 atoms, with F -0.06 to 0.04 and Cr 0.97 in the atoms' spheres.
The relaxation and the bands in r²SCAN+rVV10 took 21245 s on 16 CPU cores (AMD EPYC).

S411, an ordered state, has 24 atoms in the cell that was calculated.
Relaxed:
P1; a 4.984, b 5.272, c 11.427, α 85.0, β 78.6, γ 89.6
V 0.425 0.333 0.833
V 0.394 0.439 0.220
Cr 0.189 0.876 0.635
Ge 0.791 0.669 0.429
F 0.049 0.674 0.529
F 0.928 0.946 0.351
F 0.713 0.418 0.135
F 0.542 0.661 0.328
F 0.131 0.148 0.554
F 0.516 0.105 0.932
F 0.652 0.392 0.507
F 0.480 0.586 0.910
F 0.322 0.736 0.158
F 0.229 0.267 0.137
F 0.886 0.852 0.736
F 0.075 0.318 0.890
F 0.351 0.059 0.738
F 0.733 0.356 0.734
F 0.868 0.930 0.084
F 0.959 0.806 0.980
F 0.307 0.570 0.709
F 0.037 0.479 0.329
F 0.437 0.201 0.326
F 0.550 0.859 0.534
V has 6 F at 1.69–2.01 Å; Cr has 6 F at 1.70–1.95 Å; Ge has 6 F at 1.71–1.88 Å.
By those neighbours, no two V share an anion; no two Cr share an anion; no two Ge share an anion. All the bonds between cations and anions together form isolated groups and sheets.
Volume 12.22 Å³/atom. Energy +63.1 meV/atom above DFT's lowest, where the learned potential had +11.0 above its own lowest of these.
On the final k-mesh, 5×5×2, the largest force is 0.030 eV/Å.
The gap is 1.14 eV, and the smallest direct one 1.16 eV.
The valence top lies at X in the up spin, and is 67% Cr d and 32% F p. Its inverse masses along x, y and z are 0.03, 0.23 and 0.01 per electron mass.
The conduction bottom lies at R_2 in the up spin, and is 74% Cr d and 24% F p. Its inverse masses along x, y and z are 0.03, 0.03 and 0.01 per electron mass.
The net moment's size is 2.00 μB for the 24 atoms, with Cr 1.85 in the atoms' spheres.
The relaxation and the bands in r²SCAN+rVV10 took 1811 s on 16 CPU cores (AMD EPYC).

S488, an ordered state, has 48 atoms in the cell that was calculated.
Relaxed:
P1; a 4.968, b 5.204, c 24.621, α 92.8, β 91.6, γ 90.3
V 0.493 0.419 0.655
V 0.799 0.898 0.559
V 0.370 0.689 0.101
V 0.907 0.991 0.377
Cr 0.061 0.208 0.191
Cr 0.574 0.470 0.286
Ge 0.591 0.389 0.915
Ge 0.054 0.866 0.791
F 0.340 0.627 0.700
F 0.987 0.546 0.792
F 0.924 0.462 0.916
F 0.531 0.073 0.924
F 0.412 0.147 0.686
F 0.948 0.095 0.516
F 0.909 0.985 0.735
F 0.896 0.616 0.528
F 0.444 0.566 0.965
F 0.455 0.469 0.854
F 0.230 0.404 0.607
F 0.481 0.904 0.529
F 0.675 0.211 0.599
F 0.052 0.910 0.609
F 0.084 0.055 0.987
F 0.420 0.362 0.486
F 0.605 0.713 0.614
F 0.390 0.930 0.794
F 0.925 0.014 0.848
F 0.813 0.454 0.684
F 0.890 0.428 0.243
F 0.716 0.172 0.319
F 0.994 0.279 0.408
F 0.057 0.805 0.423
F 0.981 0.945 0.226
F 0.516 0.872 0.055
F 0.484 0.733 0.251
F 0.448 0.398 0.071
F 0.589 0.977 0.404
F 0.162 0.978 0.331
F 0.789 0.206 0.147
F 0.046 0.697 0.073
F 0.259 0.005 0.141
F 0.635 0.702 0.148
F 0.507 0.510 0.444
F 0.913 0.209 0.019
F 0.191 0.507 0.159
F 0.787 0.673 0.336
F 0.316 0.470 0.330
F 0.389 0.248 0.234
V has 6 F at 1.69–1.99 Å; Cr has 6 F at 1.70–1.93 Å; Ge has 4 F at 1.69–1.70 Å.
By those neighbours, the V polyhedra share corners with one another and form isolated groups and chains; the Cr polyhedra share corners with one another and form chains; no two Ge share an anion. All the bonds between cations and anions together form isolated groups, chains and sheets.
Volume 13.24 Å³/atom. Energy +76.8 meV/atom above DFT's lowest, where the learned potential had +12.7 above its own lowest of these.
On the final k-mesh, 5×5×1, the largest force is 0.035 eV/Å.
The gap is 1.05 eV, and the smallest direct one 1.08 eV.
The valence top lies at k = (0.000, 0.400, 0.000) in the calculated cell's axes in the up spin, and is 68% Cr d and 31% F p. Its inverse masses along x, y and z are 0.07, 0.17 and 0.00 per electron mass.
The conduction bottom lies at k = (0.400, 0.000, 0.000) in the calculated cell's axes in the down spin, and is 82% V d and 17% F p. Its inverse masses along x, y and z are 0.02, 0.51 and 0.00 per electron mass.
The net moment's size is 4.00 μB for the 48 atoms, with Cr 1.85 in the atoms' spheres.
The relaxation and the bands in r²SCAN+rVV10 took 29624 s on 16 CPU cores (AMD EPYC).

S492, an ordered state, has 24 atoms in the cell that was calculated.
Its relaxation, from the learned potential's structure, with the volume in Å³/atom, the pressure in GPa, the largest force in eV/Å and the energy in meV/atom above the last step's:
12.444 +1.09 0.621 +2.25
12.197 +1.42 0.628 +1.73
11.980 +0.13 0.048 +0.20
12.151 -0.74 0.157 +0.38
12.019 +0.09 0.048 +0.14
12.075 -0.22 0.036 0.00
Relaxed:
P-1; a 4.806, b 5.219, c 11.708, α 99.2, β 90.9, γ 90.8
V 2i 0.022 0.326 0.210
Cr 1f 0.500 0.000 0.500
Ge 1d 0.500 0.000 0.000
F 2i 0.703 0.099 0.138
F 2i 0.800 0.800 0.939
F 2i 0.632 0.261 0.945
F 2i 0.654 0.728 0.538
F 2i 0.798 0.181 0.543
F 2i 0.629 0.923 0.362
F 2i 0.127 0.454 0.865
F 2i 0.160 0.588 0.667
F 2i 0.870 0.967 0.754
F 2i 0.682 0.503 0.748
V has 6 F at 1.69–2.01 Å; Cr has 6 F at 1.72–1.73 Å; Ge has 6 F at 1.71–1.87 Å.
By those neighbours, no two V share an anion; no two Cr share an anion; no two Ge share an anion. All the bonds between cations and anions together form isolated groups and chains.

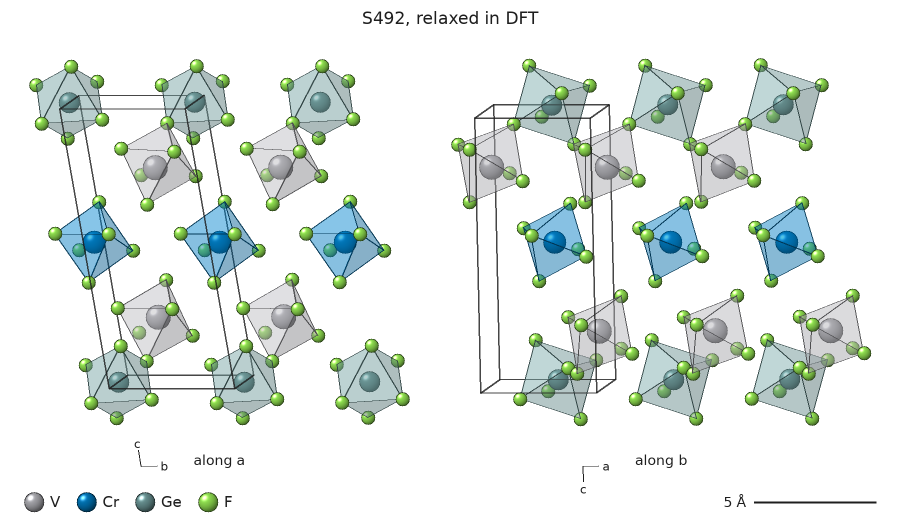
S492, relaxed in DFT, seen along a (left) and along b (right), with its conventional cell outlined. Polyhedra are drawn round V, Cr and Ge.

Volume 12.08 Å³/atom. Energy 0.0 meV/atom above DFT's lowest, where the learned potential had +12.8 above its own lowest of these.
On the final k-mesh, 5×5×2, the largest force is 0.036 eV/Å.
The gap is 1.23 eV, and the smallest direct one 1.30 eV.
The valence top lies at Z, and is 98% F p. Its inverse masses along x, y and z are 0.06, 0.04 and 0.01 per electron mass.
The conduction bottom lies at Γ, and is 74% Cr d and 25% F p. Its inverse masses along x, y and z are 0.27, 0.23 and 0.01 per electron mass.
The relaxation and the bands in r²SCAN+rVV10 took 1597 s on 16 CPU cores (AMD EPYC).
In our DFT code, on that code's own k-mesh, r²SCAN without rVV10 gives a gap of 1.23 eV and the hybrid with 37.0% exact exchange 4.63 eV. That share is 1/ε∞, with ε∞ = 2.71 from r²SCAN's linear response for this state. Adding the shift gives 4.63 eV.
The bands nearest the valence top, in eV from it:
Γ: -1.01 -1.00 -0.85 -0.83 -0.32 -0.15 -0.11 -0.09 1.25 1.40 1.44 2.89 2.89 3.20 3.23 3.35
X: -1.04 -1.02 -0.95 -0.87 -0.33 -0.24 -0.14 -0.12 1.29 1.40 1.45 2.89 2.90 3.22 3.25 3.33
Y: -1.01 -1.00 -0.86 -0.85 -0.32 -0.15 -0.11 -0.09 1.25 1.40 1.44 2.89 2.89 3.20 3.23 3.35
Z: -1.06 -1.02 -0.90 -0.90 -0.46 -0.33 -0.15 0.00 1.33 1.38 1.49 2.88 2.89 3.19 3.21 3.40
R_2: -0.99 -0.95 -0.91 -0.89 -0.48 -0.30 -0.15 0.00 1.34 1.39 1.51 2.87 2.91 3.19 3.21 3.39
T_2: -1.05 -1.01 -0.90 -0.89 -0.46 -0.33 -0.15 0.00 1.33 1.38 1.49 2.88 2.88 3.19 3.21 3.41
U_2: -1.00 -0.94 -0.90 -0.90 -0.48 -0.30 -0.15 0.00 1.34 1.39 1.51 2.88 2.90 3.19 3.21 3.38
V_2: -1.06 -1.01 -0.95 -0.88 -0.33 -0.24 -0.14 -0.12 1.29 1.40 1.45 2.89 2.90 3.22 3.25 3.33
0.1 of the way from Γ to X: -1.02 -1.00 -0.86 -0.84 -0.32 -0.15 -0.11 -0.09 1.26 1.40 1.44 2.89 2.89 3.20 3.23 3.35
0.2 of the way from Γ to X: -1.03 -1.00 -0.87 -0.84 -0.32 -0.16 -0.12 -0.09 1.27 1.40 1.44 2.89 2.89 3.20 3.23 3.35
0.3 of the way from Γ to X: -1.05 -1.00 -0.89 -0.85 -0.32 -0.16 -0.13 -0.09 1.29 1.40 1.43 2.89 2.90 3.20 3.23 3.34
0.4 of the way from Γ to X: -1.05 -1.01 -0.91 -0.85 -0.32 -0.17 -0.13 -0.09 1.30 1.40 1.42 2.89 2.90 3.21 3.24 3.34
0.5 of the way from Γ to X: -1.05 -1.02 -0.94 -0.86 -0.32 -0.18 -0.14 -0.10 1.31 1.40 1.41 2.89 2.90 3.21 3.24 3.34
0.6 of the way from Γ to X: -1.05 -1.01 -0.97 -0.86 -0.33 -0.20 -0.14 -0.10 1.31 1.41 1.42 2.89 2.90 3.21 3.24 3.33
0.7 of the way from Γ to X: -1.04 -1.01 -0.98 -0.86 -0.33 -0.21 -0.14 -0.11 1.31 1.41 1.43 2.89 2.90 3.21 3.25 3.33
0.8 of the way from Γ to X: -1.04 -1.02 -0.97 -0.86 -0.33 -0.23 -0.14 -0.11 1.30 1.40 1.44 2.89 2.90 3.21 3.25 3.33
0.9 of the way from Γ to X: -1.04 -1.02 -0.95 -0.87 -0.33 -0.24 -0.14 -0.12 1.29 1.40 1.45 2.89 2.90 3.22 3.25 3.33
0.1 of the way from Y to Γ: -1.01 -1.00 -0.86 -0.85 -0.32 -0.15 -0.11 -0.09 1.25 1.40 1.44 2.89 2.89 3.20 3.23 3.35
0.2 of the way from Y to Γ: -1.01 -1.00 -0.86 -0.84 -0.32 -0.15 -0.11 -0.09 1.25 1.40 1.44 2.89 2.89 3.20 3.23 3.35
0.3 of the way from Y to Γ: -1.01 -1.00 -0.86 -0.84 -0.32 -0.15 -0.11 -0.09 1.25 1.40 1.44 2.89 2.89 3.20 3.23 3.35
0.4 of the way from Y to Γ: -1.01 -1.00 -0.86 -0.84 -0.32 -0.15 -0.11 -0.09 1.25 1.40 1.44 2.89 2.89 3.20 3.23 3.35
0.5 of the way from Y to Γ: -1.01 -1.00 -0.86 -0.84 -0.32 -0.15 -0.11 -0.09 1.25 1.40 1.44 2.89 2.89 3.20 3.23 3.35
0.6 of the way from Y to Γ: -1.01 -1.00 -0.86 -0.84 -0.32 -0.15 -0.11 -0.09 1.25 1.40 1.44 2.89 2.89 3.20 3.23 3.35
0.7 of the way from Y to Γ: -1.01 -1.00 -0.85 -0.84 -0.32 -0.15 -0.11 -0.09 1.25 1.40 1.44 2.89 2.89 3.20 3.23 3.35
0.8 of the way from Y to Γ: -1.01 -1.00 -0.85 -0.83 -0.32 -0.15 -0.11 -0.09 1.25 1.40 1.44 2.89 2.89 3.20 3.23 3.35
0.9 of the way from Y to Γ: -1.01 -1.00 -0.85 -0.83 -0.32 -0.15 -0.11 -0.09 1.25 1.40 1.44 2.89 2.89 3.20 3.23 3.35
0.1 of the way from Γ to Z: -1.01 -1.00 -0.85 -0.84 -0.32 -0.17 -0.10 -0.08 1.26 1.40 1.44 2.89 2.89 3.20 3.23 3.35
0.2 of the way from Γ to Z: -1.02 -1.01 -0.86 -0.84 -0.32 -0.20 -0.10 -0.07 1.27 1.40 1.44 2.89 2.89 3.20 3.23 3.35
0.3 of the way from Γ to Z: -1.02 -1.01 -0.88 -0.85 -0.32 -0.24 -0.11 -0.05 1.28 1.40 1.44 2.89 2.89 3.20 3.22 3.36
0.4 of the way from Γ to Z: -1.02 -1.01 -0.89 -0.85 -0.32 -0.29 -0.11 -0.03 1.29 1.40 1.45 2.89 2.89 3.20 3.22 3.37
0.5 of the way from Γ to Z: -1.02 -1.02 -0.90 -0.86 -0.34 -0.31 -0.12 -0.02 1.30 1.40 1.45 2.89 2.89 3.20 3.22 3.38
0.6 of the way from Γ to Z: -1.03 -1.02 -0.90 -0.87 -0.37 -0.32 -0.13 -0.01 1.31 1.39 1.46 2.88 2.89 3.19 3.21 3.38
0.7 of the way from Γ to Z: -1.04 -1.02 -0.90 -0.88 -0.41 -0.32 -0.14 -0.01 1.32 1.39 1.47 2.88 2.89 3.19 3.21 3.39
0.8 of the way from Γ to Z: -1.05 -1.02 -0.90 -0.89 -0.44 -0.33 -0.14 0.00 1.32 1.39 1.48 2.88 2.89 3.19 3.21 3.40
0.9 of the way from Γ to Z: -1.06 -1.02 -0.90 -0.89 -0.46 -0.33 -0.15 0.00 1.33 1.38 1.49 2.88 2.89 3.19 3.21 3.40
0.1 of the way from R_2 to Γ: -1.00 -0.95 -0.91 -0.89 -0.48 -0.30 -0.14 -0.01 1.35 1.39 1.50 2.87 2.91 3.19 3.21 3.39
0.2 of the way from R_2 to Γ: -1.01 -0.95 -0.92 -0.90 -0.47 -0.30 -0.13 -0.03 1.35 1.39 1.49 2.88 2.91 3.20 3.21 3.38
0.3 of the way from R_2 to Γ: -1.03 -0.96 -0.93 -0.91 -0.46 -0.29 -0.12 -0.04 1.36 1.40 1.47 2.88 2.91 3.20 3.22 3.38
0.4 of the way from R_2 to Γ: -1.03 -0.97 -0.94 -0.91 -0.43 -0.29 -0.11 -0.06 1.38 1.40 1.43 2.89 2.91 3.20 3.22 3.37
0.5 of the way from R_2 to Γ: -1.01 -0.99 -0.94 -0.91 -0.39 -0.28 -0.11 -0.07 1.39 1.39 1.41 2.89 2.90 3.21 3.23 3.36
0.6 of the way from R_2 to Γ: -1.01 -1.00 -0.93 -0.89 -0.34 -0.29 -0.10 -0.07 1.35 1.40 1.41 2.89 2.90 3.21 3.23 3.36
0.7 of the way from R_2 to Γ: -1.02 -1.00 -0.91 -0.87 -0.31 -0.26 -0.10 -0.08 1.31 1.40 1.42 2.89 2.90 3.20 3.23 3.35
0.8 of the way from R_2 to Γ: -1.02 -1.00 -0.88 -0.85 -0.31 -0.21 -0.11 -0.08 1.28 1.40 1.43 2.89 2.89 3.20 3.23 3.35
0.9 of the way from R_2 to Γ: -1.02 -1.00 -0.86 -0.84 -0.32 -0.17 -0.11 -0.08 1.26 1.40 1.44 2.89 2.89 3.20 3.23 3.35
0.1 of the way from Γ to T_2: -1.01 -1.00 -0.86 -0.84 -0.32 -0.17 -0.10 -0.08 1.26 1.40 1.44 2.89 2.89 3.20 3.23 3.35
0.2 of the way from Γ to T_2: -1.02 -1.00 -0.87 -0.84 -0.32 -0.20 -0.10 -0.07 1.27 1.40 1.44 2.89 2.89 3.20 3.23 3.35
0.3 of the way from Γ to T_2: -1.02 -1.00 -0.88 -0.85 -0.32 -0.24 -0.11 -0.05 1.28 1.40 1.44 2.89 2.89 3.20 3.22 3.36
0.4 of the way from Γ to T_2: -1.03 -1.00 -0.90 -0.86 -0.32 -0.28 -0.11 -0.03 1.29 1.40 1.45 2.89 2.89 3.20 3.22 3.37
0.5 of the way from Γ to T_2: -1.03 -1.00 -0.91 -0.86 -0.34 -0.31 -0.12 -0.02 1.30 1.40 1.45 2.89 2.89 3.20 3.22 3.37
0.6 of the way from Γ to T_2: -1.04 -1.00 -0.91 -0.87 -0.37 -0.32 -0.13 -0.01 1.31 1.39 1.46 2.89 2.89 3.19 3.21 3.38
0.7 of the way from Γ to T_2: -1.05 -1.00 -0.91 -0.88 -0.41 -0.33 -0.14 -0.01 1.32 1.39 1.47 2.89 2.89 3.19 3.21 3.39
0.8 of the way from Γ to T_2: -1.05 -1.00 -0.91 -0.88 -0.44 -0.33 -0.14 0.00 1.32 1.39 1.48 2.88 2.89 3.19 3.21 3.40
0.9 of the way from Γ to T_2: -1.05 -1.01 -0.90 -0.89 -0.46 -0.33 -0.15 0.00 1.33 1.39 1.49 2.88 2.89 3.19 3.21 3.40
0.1 of the way from U_2 to Γ: -1.00 -0.94 -0.91 -0.90 -0.48 -0.30 -0.14 -0.01 1.35 1.39 1.50 2.88 2.90 3.19 3.21 3.38
0.2 of the way from U_2 to Γ: -1.01 -0.95 -0.92 -0.90 -0.47 -0.29 -0.13 -0.03 1.35 1.39 1.49 2.88 2.90 3.19 3.22 3.38
0.3 of the way from U_2 to Γ: -1.01 -0.96 -0.94 -0.90 -0.46 -0.29 -0.12 -0.04 1.36 1.40 1.47 2.89 2.90 3.19 3.22 3.37
0.4 of the way from U_2 to Γ: -1.02 -0.97 -0.96 -0.90 -0.43 -0.28 -0.12 -0.06 1.38 1.40 1.43 2.89 2.90 3.20 3.23 3.37
0.5 of the way from U_2 to Γ: -1.04 -0.98 -0.96 -0.90 -0.39 -0.28 -0.11 -0.07 1.39 1.39 1.40 2.89 2.90 3.20 3.23 3.36
0.6 of the way from U_2 to Γ: -1.05 -0.99 -0.94 -0.88 -0.34 -0.28 -0.11 -0.07 1.35 1.40 1.41 2.89 2.90 3.20 3.23 3.36
0.7 of the way from U_2 to Γ: -1.04 -0.99 -0.91 -0.86 -0.31 -0.26 -0.10 -0.08 1.31 1.40 1.42 2.89 2.90 3.20 3.23 3.35
0.8 of the way from U_2 to Γ: -1.03 -1.00 -0.88 -0.84 -0.31 -0.21 -0.11 -0.08 1.28 1.40 1.43 2.89 2.89 3.20 3.23 3.35
0.9 of the way from U_2 to Γ: -1.02 -1.00 -0.86 -0.84 -0.31 -0.17 -0.11 -0.08 1.26 1.40 1.44 2.89 2.89 3.20 3.23 3.35
0.1 of the way from Γ to V_2: -1.02 -1.00 -0.86 -0.84 -0.32 -0.15 -0.11 -0.09 1.26 1.40 1.44 2.89 2.89 3.20 3.23 3.35
0.2 of the way from Γ to V_2: -1.04 -1.00 -0.87 -0.84 -0.31 -0.16 -0.12 -0.09 1.27 1.40 1.44 2.89 2.89 3.20 3.23 3.35
0.3 of the way from Γ to V_2: -1.04 -1.00 -0.90 -0.85 -0.31 -0.16 -0.13 -0.09 1.29 1.40 1.43 2.89 2.90 3.20 3.23 3.34
0.4 of the way from Γ to V_2: -1.04 -1.00 -0.93 -0.86 -0.32 -0.17 -0.13 -0.09 1.30 1.40 1.42 2.89 2.90 3.21 3.23 3.34
0.5 of the way from Γ to V_2: -1.04 -0.99 -0.96 -0.86 -0.32 -0.18 -0.14 -0.10 1.31 1.40 1.41 2.89 2.90 3.21 3.24 3.34
0.6 of the way from Γ to V_2: -1.05 -1.00 -0.97 -0.87 -0.33 -0.20 -0.14 -0.10 1.31 1.41 1.42 2.89 2.90 3.21 3.24 3.33
0.7 of the way from Γ to V_2: -1.04 -1.03 -0.96 -0.87 -0.33 -0.21 -0.14 -0.11 1.31 1.41 1.43 2.89 2.90 3.22 3.24 3.33
0.8 of the way from Γ to V_2: -1.05 -1.03 -0.95 -0.88 -0.33 -0.23 -0.14 -0.11 1.30 1.40 1.44 2.89 2.90 3.22 3.25 3.33
0.9 of the way from Γ to V_2: -1.06 -1.02 -0.95 -0.88 -0.33 -0.24 -0.14 -0.12 1.29 1.40 1.45 2.89 2.90 3.22 3.25 3.33
The density of states per eV and atom, smeared by 0.1 eV, against the energy in eV from the valence top. An orbital's share counts only what lies in the atoms' spheres. Energies with no states are left out. Columns: total, F p, V d, Cr d, Ge s.
-7.2: 0.03 0.02 0.00 0.00 0.01
-7.0: 0.31 0.16 0.01 0.00 0.09
-6.8: 0.08 0.04 0.00 0.00 0.02
-5.6: 0.04 0.02 0.00 0.01 0.00
-5.4: 0.60 0.34 0.01 0.17 0.00
-5.2: 0.70 0.42 0.05 0.09 0.00
-5.0: 0.34 0.22 0.03 0.01 0.00
-4.8: 0.50 0.29 0.03 0.08 0.00
-4.6: 0.83 0.48 0.06 0.12 0.00
-4.4: 0.79 0.49 0.11 0.05 0.00
-4.2: 0.92 0.60 0.10 0.03 0.00
-4.0: 1.03 0.67 0.12 0.01 0.00
-3.8: 1.14 0.73 0.14 0.01 0.00
-3.6: 0.69 0.46 0.07 0.01 0.00
-3.4: 0.66 0.48 0.02 0.00 0.00
-3.2: 1.07 0.80 0.02 0.00 0.00
-3.0: 1.02 0.77 0.01 0.00 0.00
-2.8: 0.57 0.43 0.01 0.00 0.00
-2.6: 0.55 0.42 0.01 0.00 0.00
-2.4: 0.75 0.58 0.01 0.00 0.00
-2.2: 0.84 0.67 0.01 0.00 0.00
-2.0: 1.21 0.99 0.01 0.00 0.00
-1.8: 1.75 1.45 0.01 0.00 0.00
-1.6: 1.66 1.40 0.01 0.00 0.00
-1.4: 1.43 1.22 0.00 0.00 0.00
-1.2: 1.58 1.36 0.00 0.00 0.00
-1.0: 1.73 1.50 0.01 0.00 0.00
-0.8: 0.49 0.43 0.00 0.00 0.00
-0.6: 0.07 0.06 0.00 0.00 0.00
-0.4: 0.45 0.38 0.00 0.00 0.00
-0.2: 0.68 0.57 0.00 0.00 0.00
0.0: 0.45 0.38 0.00 0.00 0.00
0.2: 0.02 0.02 0.00 0.00 0.00
1.2: 0.21 0.05 0.00 0.14 0.00
1.4: 0.88 0.24 0.00 0.58 0.00
1.6: 0.16 0.05 0.00 0.11 0.00
2.6: 0.01 0.00 0.01 0.00 0.00
2.8: 0.43 0.08 0.32 0.00 0.00
3.0: 0.45 0.08 0.33 0.00 0.00
3.2: 0.82 0.17 0.59 0.00 0.00
3.4: 0.74 0.16 0.53 0.00 0.00
3.6: 0.05 0.01 0.04 0.00 0.00
4.4: 0.01 0.00 0.00 0.01 0.00
4.6: 0.40 0.12 0.00 0.24 0.00
4.8: 0.41 0.13 0.00 0.25 0.00
5.0: 0.04 0.01 0.02 0.01 0.00
5.2: 0.27 0.06 0.18 0.00 0.01
5.4: 0.41 0.09 0.28 0.00 0.00
5.6: 0.12 0.03 0.08 0.00 0.00
6.0: 0.07 0.02 0.04 0.00 0.00
6.2: 0.46 0.11 0.30 0.00 0.01
6.4: 0.29 0.07 0.19 0.00 0.00
6.6: 0.01 0.00 0.00 0.00 0.00
7.8: 0.02 0.01 0.00 0.00 0.01
8.0: 0.08 0.02 0.01 0.00 0.03
8.2: 0.11 0.04 0.01 0.00 0.04
8.4: 0.16 0.06 0.01 0.00 0.06
8.6: 0.06 0.02 0.00 0.00 0.02
10.6: 0.01 0.00 0.00 0.00 0.00
10.8: 0.02 0.00 0.00 0.00 0.00
11.0: 0.04 0.00 0.00 0.00 0.00
11.2: 0.05 0.00 0.00 0.00 0.00
11.4: 0.03 0.00 0.00 0.00 0.00
11.6: 0.04 0.00 0.00 0.00 0.00
11.8: 0.11 0.01 0.00 0.00 0.00
12.0: 0.18 0.02 0.00 0.00 0.00
12.2: 0.08 0.01 0.00 0.00 0.00
12.4: 0.08 0.01 0.00 0.00 0.00
12.6: 0.16 0.02 0.00 0.00 0.00
12.8: 0.22 0.04 0.00 0.00 0.00
13.0: 0.18 0.03 0.00 0.00 0.00
13.2: 0.23 0.04 0.00 0.00 0.00
13.4: 0.22 0.04 0.00 0.00 0.00
13.6: 0.22 0.03 0.00 0.00 0.00
13.8: 0.20 0.03 0.00 0.00 0.00
14.0: 0.16 0.02 0.00 0.00 0.00

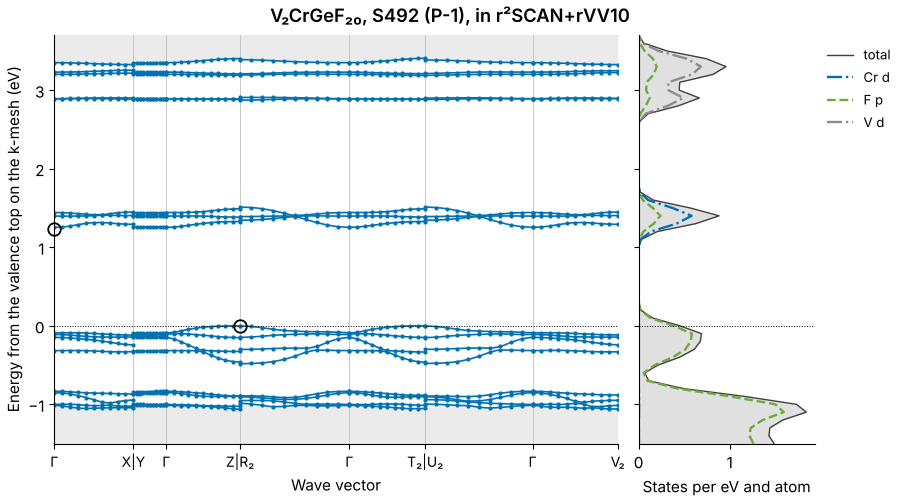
Bands and density of states of S492, in its cell of 24 atoms. The gap is 1.23 eV and indirect. The valence top lies at Z with most weight on F p, and the conduction bottom at Γ with most on Cr d. Dots are calculated levels and lines join them in order of energy; only 16 bands round the valence top were kept, and any others lie in the grey areas. Rings mark the band edges.

S515, an ordered state of polymorph S559, has 24 atoms in the cell that was calculated.
Relaxed:
P1; a 7.030, b 7.057, c 7.368, α 84.3, β 77.2, γ 60.8
V 0.726 0.175 0.816
V 0.264 0.833 0.145
Cr 0.426 0.352 0.437
Ge 0.569 0.668 0.529
F 0.195 0.335 0.546
F 0.801 0.692 0.426
F 0.017 0.490 0.892
F 0.970 0.530 0.085
F 0.598 0.165 0.608
F 0.402 0.844 0.358
F 0.275 0.565 0.269
F 0.712 0.455 0.691
F 0.728 0.943 0.900
F 0.271 0.065 0.069
F 0.538 0.659 0.052
F 0.453 0.352 0.912
F 0.973 0.062 0.657
F 0.022 0.956 0.308
F 0.657 0.434 0.367
F 0.339 0.593 0.600
F 0.440 0.871 0.696
F 0.556 0.153 0.271
F 0.833 0.221 0.981
F 0.153 0.798 0.978
V has 6 F at 1.69–2.06 Å; Cr has 6 F at 1.70–1.94 Å; Ge has 6 F at 1.72–1.90 Å.
By those neighbours, no two V share an anion; no two Cr share an anion; no two Ge share an anion. All the bonds between cations and anions together form isolated groups.
Volume 12.96 Å³/atom. Energy +68.6 meV/atom above DFT's lowest, where the learned potential had +13.4 above its own lowest of these.
On the final k-mesh, 4×4×3, the largest force is 0.015 eV/Å.
The gap is 1.18 eV, and the smallest direct one 1.19 eV.
The valence top lies at V_2 in the up spin, and is 69% Cr d and 31% F p. Its inverse masses along x, y and z are 0.03, 0.05 and 0.05 per electron mass.
The conduction bottom lies at Z in the up spin, and is 74% Cr d and 24% F p. Its inverse masses along x, y and z are 0.02, 0.01 and 0.01 per electron mass.
The net moment's size is 2.00 μB for the 24 atoms, with Cr 1.84 in the atoms' spheres.
The relaxation and the bands in r²SCAN+rVV10 took 4929 s on 16 CPU cores (AMD EPYC), not counting earlier runs of it.

S533, an ordered state, has 48 atoms in the cell that was calculated.
Relaxed:
P1; a 5.030, b 5.168, c 24.637, α 93.9, β 94.7, γ 90.3
V 0.535 0.580 0.347
V 0.895 0.114 0.442
V 0.460 0.377 0.900
V 0.847 0.049 0.624
Cr 0.104 0.848 0.810
Cr 0.565 0.576 0.715
Ge 0.338 0.584 0.094
Ge 0.013 0.118 0.210
F 0.362 0.367 0.301
F 0.021 0.446 0.208
F 0.490 0.478 0.038
F 0.322 0.913 0.096
F 0.433 0.854 0.317
F 0.073 0.932 0.486
F 0.874 0.040 0.267
F 0.998 0.408 0.471
F 0.028 0.450 0.092
F 0.511 0.486 0.151
F 0.304 0.598 0.395
F 0.600 0.107 0.474
F 0.750 0.794 0.403
F 0.115 0.098 0.392
F 0.975 0.739 0.007
F 0.519 0.637 0.509
F 0.670 0.289 0.387
F 0.328 0.000 0.210
F 0.837 0.978 0.154
F 0.835 0.557 0.317
F 0.898 0.623 0.759
F 0.692 0.873 0.683
F 0.921 0.759 0.593
F 0.968 0.237 0.577
F 0.009 0.110 0.775
F 0.629 0.199 0.947
F 0.494 0.312 0.749
F 0.543 0.674 0.931
F 0.517 0.051 0.598
F 0.126 0.066 0.670
F 0.866 0.860 0.856
F 0.152 0.357 0.927
F 0.339 0.053 0.859
F 0.700 0.368 0.854
F 0.432 0.507 0.553
F 0.088 0.931 0.978
F 0.249 0.549 0.842
F 0.754 0.371 0.665
F 0.289 0.569 0.669
F 0.402 0.800 0.766
V has 6 F at 1.69–1.98 Å; Cr has 6 F at 1.70–1.93 Å; Ge has 4 F at 1.69–1.70 Å.
By those neighbours, the V polyhedra share corners with one another and form isolated groups and chains; the Cr polyhedra share corners with one another and form chains; no two Ge share an anion. All the bonds between cations and anions together form isolated groups, chains and sheets.
Volume 13.26 Å³/atom. Energy +77.7 meV/atom above DFT's lowest, where the learned potential had +13.8 above its own lowest of these.
On the final k-mesh, 5×5×1, the largest force is 0.046 eV/Å.
The gap is 1.07 eV, and direct to within 0.005 eV.
The valence top lies at k = (0.000, 0.400, 0.000) in the calculated cell's axes in the up spin, and is 68% Cr d and 31% F p. Its inverse masses along x, y and z are 0.07, 0.17 and 0.01 per electron mass.
The conduction bottom lies at k = (0.000, 0.200, 0.000) in the calculated cell's axes in the up spin, and is 75% Cr d and 23% F p. Its inverse masses along x, y and z are 0.05, 0.04 and 0.00 per electron mass.
The net moment's size is 4.00 μB for the 48 atoms, with Cr 1.85 in the atoms' spheres.
The relaxation and the bands in r²SCAN+rVV10 took 23224 s on 16 CPU cores (AMD EPYC).

S580, an ordered state, has 48 atoms in the cell that was calculated.
Relaxed:
P1; a 5.044, b 5.164, c 24.439, α 87.1, β 85.7, γ 89.7
V 0.549 0.853 0.655
V 0.904 0.373 0.559
V 0.446 0.380 0.100
V 0.847 0.558 0.377
Cr 0.096 0.857 0.190
Cr 0.559 0.084 0.286
Ge 0.375 0.705 0.906
Ge 0.038 0.219 0.792
F 0.377 0.043 0.701
F 0.042 0.890 0.791
F 0.513 0.837 0.959
F 0.391 0.377 0.914
F 0.450 0.564 0.686
F 0.086 0.579 0.516
F 0.901 0.349 0.736
F 0.003 0.094 0.530
F 0.049 0.790 0.907
F 0.530 0.819 0.846
F 0.314 0.858 0.607
F 0.611 0.406 0.527
F 0.761 0.672 0.599
F 0.121 0.356 0.611
F 0.944 0.176 0.987
F 0.517 0.900 0.492
F 0.675 0.168 0.614
F 0.352 0.333 0.795
F 0.865 0.312 0.850
F 0.849 0.865 0.685
F 0.884 0.055 0.240
F 0.687 0.766 0.318
F 0.918 0.833 0.408
F 0.974 0.347 0.424
F 0.999 0.576 0.226
F 0.623 0.575 0.053
F 0.486 0.366 0.251
F 0.507 0.098 0.068
F 0.520 0.536 0.404
F 0.124 0.570 0.331
F 0.865 0.864 0.143
F 0.141 0.441 0.073
F 0.341 0.681 0.143
F 0.690 0.351 0.146
F 0.432 0.052 0.448
F 0.010 0.965 0.021
F 0.234 0.178 0.158
F 0.756 0.260 0.335
F 0.290 0.067 0.333
F 0.388 0.888 0.236
V has 6 F at 1.69–1.98 Å; Cr has 6 F at 1.70–1.92 Å; Ge has 4 F at 1.69–1.70 Å.
By those neighbours, the V polyhedra share corners with one another and form isolated groups and chains; the Cr polyhedra share corners with one another and form chains; no two Ge share an anion. All the bonds between cations and anions together form isolated groups, chains and sheets.
Volume 13.21 Å³/atom. Energy +79.1 meV/atom above DFT's lowest, where the learned potential had +14.8 above its own lowest of these.
On the final k-mesh, 5×5×1, the largest force is 0.042 eV/Å.
The gap is 1.06 eV, and direct.
The valence top lies at k = (0.000, 0.400, 0.000) in the calculated cell's axes in the up spin, and is 68% Cr d and 31% F p. Its inverse masses along x, y and z are 0.08, 0.15 and 0.00 per electron mass.
The conduction bottom lies at k = (0.000, 0.400, 0.000) in the calculated cell's axes in the up spin, and is 76% Cr d and 23% F p. Its inverse masses along x, y and z are 0.03, 0.00 and 0.00 per electron mass.
The net moment's size is 4.00 μB for the 48 atoms, with Cr 1.85 in the atoms' spheres.
The relaxation and the bands in r²SCAN+rVV10 took 23610 s on 16 CPU cores (AMD EPYC).

S609, an ordered state, has 24 atoms in the cell that was calculated.
Relaxed:
P1; a 4.948, b 5.167, c 12.998, α 80.9, β 82.5, γ 90.0
V 0.497 0.480 0.818
V 0.801 0.888 0.450
Cr 0.233 0.053 0.641
Ge 0.351 0.580 0.187
F 0.081 0.876 0.545
F 0.928 0.204 0.406
F 0.461 0.432 0.300
F 0.535 0.474 0.083
F 0.181 0.350 0.569
F 0.617 0.245 0.906
F 0.690 0.596 0.527
F 0.558 0.742 0.877
F 0.018 0.503 0.186
F 0.395 0.910 0.175
F 0.936 0.020 0.726
F 0.157 0.445 0.872
F 0.406 0.210 0.738
F 0.788 0.521 0.728
F 0.928 0.026 0.058
F 0.119 0.902 0.993
F 0.345 0.723 0.706
F 0.019 0.747 0.362
F 0.533 0.918 0.379
F 0.583 0.048 0.558
V has 6 F at 1.69–1.99 Å; Cr has 6 F at 1.71–1.92 Å; Ge has 4 F at 1.69–1.70 Å.
By those neighbours, no two V share an anion; no two Cr share an anion; no two Ge share an anion. All the bonds between cations and anions together form isolated groups and sheets.
Volume 13.55 Å³/atom. Energy +80.6 meV/atom above DFT's lowest, where the learned potential had +15.4 above its own lowest of these.
On the final k-mesh, 5×5×2, the largest force is 0.038 eV/Å.
The gap is 1.12 eV, and the smallest direct one 1.15 eV.
The valence top lies at X in the up spin, and is 68% Cr d and 32% F p. Its inverse masses along x, y and z are 0.03, 0.24 and 0.00 per electron mass.
The conduction bottom lies at R_2 in the up spin, and is 72% Cr d, 24% F p and 3% V d. Its inverse masses along x, y and z are 0.03, 0.04 and 0.00 per electron mass.
The net moment's size is 2.00 μB for the 24 atoms, with Cr 1.84 in the atoms' spheres.
The relaxation and the bands in r²SCAN+rVV10 took 2689 s on 16 CPU cores (AMD EPYC).

S639, an ordered state, has 24 atoms in the cell that was calculated.
Relaxed:
P1; a 4.961, b 5.172, c 13.149, α 96.1, β 99.6, γ 90.1
V 0.480 0.040 0.830
V 0.132 0.688 0.466
Cr 0.890 0.236 0.640
Ge 0.473 0.211 0.205
F 0.998 0.911 0.576
F 0.788 0.646 0.415
F 0.504 0.539 0.206
F 0.142 0.115 0.199
F 0.591 0.209 0.553
F 0.601 0.354 0.871
F 0.436 0.713 0.552
F 0.223 0.058 0.902
F 0.581 0.071 0.097
F 0.667 0.115 0.313
F 0.740 0.045 0.733
F 0.711 0.888 0.911
F 0.837 0.523 0.709
F 0.352 0.763 0.752
F 0.034 0.429 0.047
F 0.164 0.613 0.000
F 0.240 0.217 0.723
F 0.185 0.952 0.406
F 0.241 0.465 0.377
F 0.062 0.403 0.546
V has 6 F at 1.69–1.99 Å; Cr has 6 F at 1.70–1.92 Å; Ge has 4 F at 1.69–1.70 Å.
By those neighbours, no two V share an anion; no two Cr share an anion; no two Ge share an anion. All the bonds between cations and anions together form isolated groups and sheets.
Volume 13.78 Å³/atom. Energy +81.8 meV/atom above DFT's lowest, where the learned potential had +16.1 above its own lowest of these.
On the final k-mesh, 5×5×2, the largest force is 0.034 eV/Å.
The gap is 1.14 eV, and the smallest direct one 1.16 eV.
The valence top lies at X in the up spin, and is 68% Cr d and 31% F p. Its inverse masses along x, y and z are 0.04, 0.22 and 0.00 per electron mass.
The conduction bottom lies at R_2 in the up spin, and is 72% Cr d, 24% F p and 3% V d. Its inverse masses along x, y and z are 0.04, 0.04 and -0.01 per electron mass.
The net moment's size is 2.00 μB for the 24 atoms, with Cr 1.84 in the atoms' spheres.
The relaxation and the bands in r²SCAN+rVV10 took 2632 s on 16 CPU cores (AMD EPYC).

S659, an ordered state, has 24 atoms in the cell that was calculated.
Relaxed:
P1; a 4.911, b 5.184, c 12.792, α 97.7, β 95.9, γ 90.5
V 0.488 0.496 0.833
V 0.207 0.096 0.459
Cr 0.761 0.938 0.656
Ge 0.637 0.607 0.199
F 0.916 0.116 0.554
F 0.073 0.783 0.419
F 0.542 0.520 0.314
F 0.490 0.401 0.094
F 0.817 0.644 0.585
F 0.368 0.718 0.926
F 0.315 0.388 0.533
F 0.415 0.226 0.887
F 0.984 0.595 0.199
F 0.540 0.915 0.187
F 0.058 0.975 0.739
F 0.828 0.523 0.888
F 0.592 0.781 0.758
F 0.204 0.474 0.741
F 0.011 0.954 0.069
F 0.943 0.109 0.989
F 0.646 0.267 0.718
F 0.008 0.231 0.365
F 0.490 0.051 0.394
F 0.410 0.940 0.575
V has 6 F at 1.69–1.99 Å; Cr has 6 F at 1.70–1.92 Å; Ge has 4 F at 1.69–1.70 Å.
By those neighbours, no two V share an anion; no two Cr share an anion; no two Ge share an anion. All the bonds between cations and anions together form isolated groups and sheets.
Volume 13.37 Å³/atom. Energy +81.2 meV/atom above DFT's lowest, where the learned potential had +16.4 above its own lowest of these.
On the final k-mesh, 5×5×2, the largest force is 0.025 eV/Å.
The gap is 1.13 eV, and the smallest direct one 1.15 eV.
The valence top lies at X in the up spin, and is 68% Cr d and 32% F p. Its inverse masses along x, y and z are 0.03, 0.24 and 0.01 per electron mass.
The conduction bottom lies at R_2 in the up spin, and is 72% Cr d, 24% F p and 4% V d. Its inverse masses along x, y and z are 0.03, 0.03 and 0.00 per electron mass.
The net moment's size is 2.00 μB for the 24 atoms, with Cr 1.84 in the atoms' spheres.
The relaxation and the bands in r²SCAN+rVV10 took 4957 s on 16 CPU cores (AMD EPYC).
